# The electronic structure of DyZnBi2Cl11, state by state (part 2 of 2)

The nominal charges in DyZnBi2Cl11 are Dy +3, Zn +2, Bi +3 and Cl -1. A search with a learned interatomic potential found its low states, of which a few were chosen to stand for the rest. The states were relaxed in DFT (VASP 6.6.1, r²SCAN+rVV10, PAW, a cutoff of 600 eV, no spin-orbit coupling and no U), keeping their symmetry. They were picked by the potential's energies, as the lowest states of the close polymorphs and of some unlike ones, with samples of the orderings, so some low states are left out. The relaxations used a coarser k-mesh than the final energies and bands. The 4f electrons of Dy were held in the core. A structure is given by its space group, its conventional cell in Å and degrees, and one atom of each site, with its Wyckoff position and fractional coordinates. Wave vectors and meshes refer to the primitive cell that was calculated, which isn't always the one printed. An atom's neighbours are those within 1.2 times the distance of its nearest, with each distance scaled by the two atoms' covalent radii, and any within the sum of those radii.

F3-4, an ordering of polymorph F3, has 45 atoms in the cell that was calculated.
Relaxed:
P1; a 6.283, b 11.175, c 17.869, α 75.3, β 84.6, γ 77.0
Dy 0.172 0.833 0.953
Dy 0.971 0.907 0.192
Dy 0.851 0.154 0.958
Zn 0.894 0.352 0.498
Zn 0.047 0.670 0.407
Zn 0.525 0.661 0.502
Bi 0.061 0.085 0.668
Bi 0.594 0.194 0.259
Bi 0.528 0.484 0.973
Bi 0.362 0.744 0.722
Bi 0.697 0.398 0.724
Bi 0.290 0.557 0.198
Cl 0.173 0.339 0.214
Cl 0.929 0.874 0.687
Cl 0.431 0.118 0.387
Cl 0.596 0.722 0.954
Cl 0.355 0.933 0.795
Cl 0.655 0.467 0.112
Cl 0.843 0.991 0.869
Cl 0.404 0.973 0.600
Cl 0.917 0.141 0.521
Cl 0.596 0.414 0.305
Cl 0.132 0.596 0.047
Cl 0.692 0.769 0.398
Cl 0.259 0.533 0.703
Cl 0.541 0.989 0.213
Cl 0.945 0.381 0.955
Cl 0.707 0.592 0.800
Cl 0.993 0.133 0.109
Cl 0.158 0.669 0.862
Cl 0.696 0.664 0.607
Cl 0.162 0.740 0.502
Cl 0.973 0.029 0.304
Cl 0.492 0.243 0.042
Cl 0.862 0.679 0.214
Cl 0.607 0.200 0.689
Cl 0.076 0.464 0.400
Cl 0.274 0.048 0.954
Cl 0.038 0.252 0.799
Cl 0.323 0.807 0.111
Cl 0.517 0.312 0.861
Cl 0.062 0.356 0.607
Cl 0.541 0.452 0.507
Cl 0.263 0.737 0.301
Cl 0.822 0.917 0.048
Dy has 7 or 8 Cl at 2.61–3.01 Å; Zn has 4 Cl at 2.26–2.31 Å; Bi has 5 to 7 Cl at 2.44–3.13 Å (uncounted ones from 3.16).
By those neighbours, the Dy polyhedra share edges and faces with one another and form isolated groups; the Zn polyhedra share corners with one another and form chains; the Bi polyhedra share corners, edges and faces with one another and form chains. All the bonds between cations and anions together form a three-dimensional network.
Volume 26.26 Å³/atom. Energy +2.8 meV/atom above DFT's lowest, where the learned potential had +1.7 above its own lowest of these.
On the final k-mesh, 4×2×2, the largest force is 0.030 eV/Å.
The gap is 3.60 eV, and the smallest direct one 3.73 eV.
The valence top lies at k = (0.000, 0.000, 0.500) in the calculated cell's axes, and is 90% Cl p and 7% Bi s. Its inverse masses along x, y and z are 0.29, 0.14 and 0.00 per electron mass.
The conduction bottom lies at k = (0.500, 0.500, 0.500) in the calculated cell's axes, and is 70% Bi p, 15% Cl p, 9% Cl s and 4% Dy d. Its inverse masses along x, y and z are 0.68, 1.72 and 0.06 per electron mass.
The relaxation and the bands in r²SCAN+rVV10 took 15900 s on 60 CPU cores (AMD EPYC).

S106, an ordered state of polymorph S83, has 60 atoms in the cell that was calculated.
Relaxed:
P1; a 3.848, b 20.620, c 20.754, α 71.9, β 90.0, γ 89.9
Dy 0.653 0.303 0.123
Dy 0.653 0.556 0.370
Dy 0.652 0.801 0.625
Dy 0.651 0.054 0.871
Zn 0.146 0.789 0.115
Zn 0.134 0.895 0.234
Zn 0.646 0.271 0.590
Zn 0.663 0.154 0.481
Bi 0.158 0.537 0.862
Bi 0.644 0.393 0.732
Bi 0.151 0.164 0.011
Bi 0.652 0.666 0.001
Bi 0.151 0.421 0.255
Bi 0.116 0.030 0.364
Bi 0.153 0.663 0.513
Bi 0.151 0.917 0.760
Cl 0.153 0.293 0.223
Cl 0.150 0.425 0.634
Cl 0.654 0.437 0.889
Cl 0.653 0.584 0.591
Cl 0.152 0.201 0.135
Cl 0.651 0.176 0.905
Cl 0.152 0.378 0.047
Cl 0.653 0.624 0.793
Cl 0.150 0.323 0.818
Cl 0.652 0.270 0.000
Cl 0.154 0.507 0.747
Cl 0.153 0.541 0.473
Cl 0.152 0.688 0.902
Cl 0.646 0.733 0.162
Cl 0.654 0.343 0.334
Cl 0.153 0.456 0.380
Cl 0.653 0.429 0.151
Cl 0.152 0.633 0.298
Cl 0.148 0.784 0.007
Cl 0.653 0.547 0.979
Cl 0.653 0.527 0.246
Cl 0.152 0.605 0.092
Cl 0.152 0.791 0.725
Cl 0.139 0.898 0.123
Cl 0.643 0.932 0.391
Cl 0.652 0.085 0.089
Cl 0.152 0.699 0.636
Cl 0.652 0.676 0.407
Cl 0.151 0.877 0.550
Cl 0.643 0.122 0.298
Cl 0.635 0.838 0.280
Cl 0.652 0.769 0.502
Cl 0.140 0.004 0.243
Cl 0.152 0.041 0.973
Cl 0.162 0.202 0.425
Cl 0.650 0.276 0.698
Cl 0.652 0.838 0.839
Cl 0.151 0.952 0.883
Cl 0.651 0.926 0.655
Cl 0.151 0.129 0.797
Cl 0.147 0.318 0.533
Cl 0.665 0.045 0.476
Cl 0.651 0.022 0.749
Cl 0.653 0.159 0.589
Dy has 8 Cl at 2.64–2.85 Å; Zn has 4 Cl at 2.27–2.31 Å; Bi has 6 to 8 Cl at 2.64–3.16 Å (uncounted ones from 3.24).
By those neighbours, the Dy polyhedra share faces with one another and form chains; the Zn polyhedra share corners with one another and form chains; the Bi polyhedra share corners, edges and faces with one another and form chains. All the bonds between cations and anions together form sheets.
Volume 26.08 Å³/atom. Energy +1.8 meV/atom above DFT's lowest, where the learned potential had +2.6 above its own lowest of these.
On the final k-mesh, 6×2×2, the largest force is 0.022 eV/Å.
The gap is 3.51 eV, and direct.
The valence top lies at k = (0.000, 0.000, 0.000) in the calculated cell's axes, and is 81% Cl p and 17% Bi s. Its inverse masses along x, y and z are 0.92, 0.63 and 0.40 per electron mass.
The conduction bottom lies at k = (0.000, 0.000, 0.000) in the calculated cell's axes, and is 73% Bi p, 12% Cl p and 10% Cl s. Its inverse masses along x, y and z are 2.42, 0.29 and 0.18 per electron mass.
The relaxation and the bands in r²SCAN+rVV10 took 14937 s on 16 CPU cores (Intel(R) Xeon(R) Processor).

S377, an ordered state, has 60 atoms in the cell that was calculated.
Relaxed:
P1; a 8.602, b 13.749, c 14.287, α 89.9, β 72.5, γ 89.9
Dy 0.506 0.566 0.895
Dy 0.982 0.496 0.940
Dy 0.478 0.577 0.404
Dy 0.520 0.077 0.596
Zn 0.620 0.650 0.150
Zn 0.389 0.156 0.847
Zn 0.611 0.641 0.647
Zn 0.384 0.144 0.354
Bi 0.505 0.065 0.101
Bi 0.144 0.324 0.153
Bi 0.861 0.819 0.845
Bi 0.027 0.000 0.062
Bi 0.970 0.504 0.417
Bi 0.209 0.357 0.606
Bi 0.789 0.858 0.397
Bi 0.026 0.005 0.586
Cl 0.549 0.192 0.943
Cl 0.429 0.007 0.776
Cl 0.567 0.503 0.227
Cl 0.470 0.686 0.046
Cl 0.562 0.740 0.784
Cl 0.658 0.443 0.978
Cl 0.346 0.936 0.020
Cl 0.431 0.246 0.219
Cl 0.835 0.997 0.798
Cl 0.717 0.913 0.044
Cl 0.280 0.419 0.958
Cl 0.171 0.497 0.203
Cl 0.147 0.101 0.184
Cl 0.107 0.859 0.901
Cl 0.898 0.371 0.094
Cl 0.848 0.603 0.823
Cl 0.219 0.622 0.867
Cl 0.125 0.162 0.942
Cl 0.886 0.649 0.062
Cl 0.786 0.129 0.138
Cl 0.044 0.363 0.799
Cl 0.952 0.861 0.204
Cl 0.497 0.214 0.463
Cl 0.449 0.995 0.283
Cl 0.555 0.493 0.720
Cl 0.501 0.713 0.537
Cl 0.543 0.750 0.285
Cl 0.637 0.450 0.479
Cl 0.361 0.951 0.521
Cl 0.457 0.253 0.710
Cl 0.755 0.040 0.395
Cl 0.707 0.905 0.593
Cl 0.289 0.406 0.410
Cl 0.245 0.540 0.608
Cl 0.174 0.131 0.669
Cl 0.070 0.874 0.414
Cl 0.926 0.375 0.589
Cl 0.825 0.630 0.332
Cl 0.202 0.642 0.381
Cl 0.116 0.136 0.437
Cl 0.880 0.635 0.565
Cl 0.794 0.142 0.621
Cl 0.942 0.307 0.323
Cl 0.055 0.805 0.673
Dy has 7 or 8 Cl at 2.61–3.04 Å; Zn has 4 Cl at 2.25–2.32 Å; Bi has 4 to 8 Cl at 2.51–3.07 Å (uncounted ones from 3.03).
By those neighbours, the Dy polyhedra share edges with one another and form isolated groups and chains; no two Zn share an anion; the Bi polyhedra share corners and edges with one another and form isolated groups and sheets. All the bonds between cations and anions together form sheets.
Volume 26.86 Å³/atom. Energy +11.8 meV/atom above DFT's lowest, where the learned potential had +6.0 above its own lowest of these.
On the final k-mesh, 3×2×2, the largest force is 0.041 eV/Å.
The gap is 3.87 eV, and direct to within 0.005 eV.
The valence top lies at k = (0.333, 0.500, 0.500) in the calculated cell's axes, and is 81% Cl p and 14% Bi s. Its inverse masses along x, y and z are 0.25, 0.37 and 0.16 per electron mass.
The conduction bottom lies at k = (0.333, 0.000, 0.500) in the calculated cell's axes, and is 71% Bi p, 18% Cl p and 6% Cl s. Its inverse masses along x, y and z are -0.04, 0.05 and 0.45 per electron mass.
The relaxation and the bands in r²SCAN+rVV10 took 4674 s on 60 CPU cores (AMD EPYC).

S587, an ordered state, has 30 atoms in the cell that was calculated.
Relaxed:
P21; a 7.278, b 13.591, c 8.573, α 90.0, β 105.0, γ 90.0
Dy 2a 0.737 0.068 0.014
Zn 2a 0.229 0.139 0.125
Bi 2a 0.641 0.004 0.485
Bi 2a 0.238 0.855 0.698
Cl 2a 0.549 0.694 0.000
Cl 2a 0.922 0.491 0.926
Cl 2a 0.966 0.240 0.061
Cl 2a 0.555 0.945 0.163
Cl 2a 0.806 0.535 0.293
Cl 2a 0.360 0.411 0.194
Cl 2a 0.149 0.619 0.655
Cl 2a 0.667 0.365 0.566
Cl 2a 0.748 0.137 0.726
Cl 2a 0.626 0.645 0.607
Cl 2a 0.895 0.842 0.509
Dy has 7 Cl at 2.62–2.83 Å; Zn has 4 Cl at 2.27–2.30 Å; Bi has 4 or 7 Cl at 2.46–3.04 Å.
By those neighbours, no two Dy share an anion; no two Zn share an anion; the Bi polyhedra share corners and edges with one another and form chains. All the bonds between cations and anions together form sheets.
Volume 27.31 Å³/atom. Energy +13.8 meV/atom above DFT's lowest, where the learned potential had +7.3 above its own lowest of these.
On the final k-mesh, 4×3×2, the largest force is 0.026 eV/Å.
The gap is 3.86 eV, and the smallest direct one 3.90 eV.
The valence top lies at B, and is 79% Cl p and 18% Bi s. Its inverse masses along x, y and z are 0.14, 0.26 and 0.97 per electron mass.
The conduction bottom lies at Y_2, and is 73% Bi p, 17% Cl p and 6% Cl s. Its inverse masses along x, y and z are 0.72, 0.71 and 0.20 per electron mass.
The relaxation and the bands in r²SCAN+rVV10 took 1504 s on 60 CPU cores (AMD EPYC).

S69, an ordered state of polymorph S70, has 30 atoms in the cell that was calculated.
Its relaxation, from the learned potential's structure, with the volume in Å³/atom, the pressure in GPa, the largest force in eV/Å and the energy in meV/atom above the last step's:
25.921 +0.64 0.435 +5.05
26.443 +0.25 0.424 +5.64
25.882 +0.24 0.164 +1.30
25.872 +0.16 0.082 +0.47
25.803 +0.18 0.036 +0.11
25.854 +0.07 0.015 0.00
Relaxed:
P1; a 3.845, b 12.088, c 16.720, α 86.4, β 90.0, γ 90.0
Dy 0.561 0.818 0.455
Dy 0.061 0.859 0.700
Zn 0.564 0.346 0.733
Zn 0.575 0.329 0.508
Bi 0.057 0.851 0.204
Bi 0.579 0.347 0.242
Bi 0.051 0.343 0.970
Bi 0.565 0.839 0.951
Cl 0.061 0.934 0.538
Cl 0.067 0.215 0.313
Cl 0.564 0.453 0.840
Cl 0.561 0.009 0.688
Cl 0.060 0.932 0.360
Cl 0.561 0.737 0.112
Cl 0.061 0.667 0.464
Cl 0.064 0.241 0.748
Cl 0.570 0.445 0.612
Cl 0.561 0.729 0.303
Cl 0.074 0.225 0.523
Cl 0.060 0.954 0.043
Cl 0.557 0.189 0.945
Cl 0.570 0.432 0.388
Cl 0.560 0.009 0.201
Cl 0.061 0.957 0.850
Cl 0.561 0.740 0.617
Cl 0.061 0.681 0.954
Cl 0.055 0.246 0.115
Cl 0.557 0.463 0.043
Cl 0.561 0.750 0.796
Cl 0.066 0.505 0.220
Dy has 8 Cl at 2.64–2.85 Å; Zn has 4 Cl at 2.28–2.30 Å; Bi has 7 or 8 Cl at 2.64–3.22 Å.
By those neighbours, the Dy polyhedra share edges and faces with one another and form chains; the Zn polyhedra share corners with one another and form chains; the Bi polyhedra share corners, edges and faces with one another and form chains. All the bonds between cations and anions together form sheets.

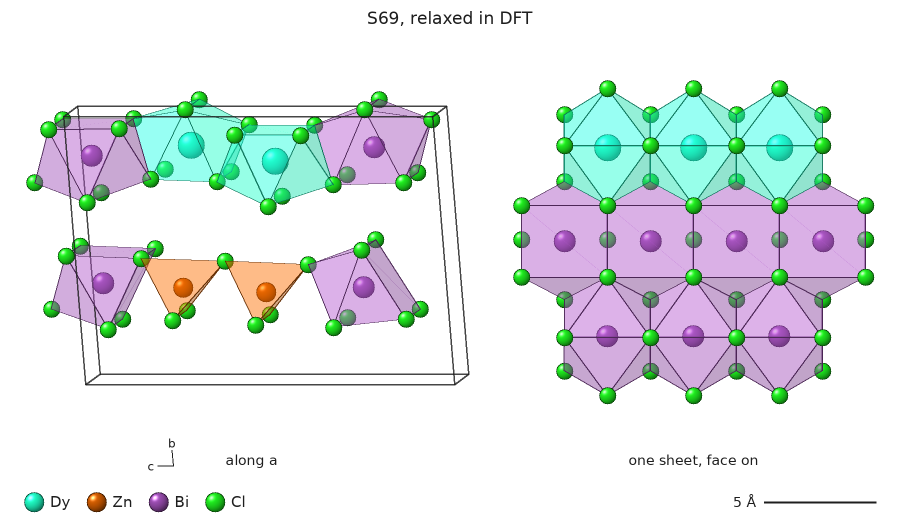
S69, relaxed in DFT, seen along a (left) and as one sheet, face on (right), with its conventional cell outlined. Polyhedra are drawn round Dy, Zn and Bi.

Volume 25.85 Å³/atom. Energy +0.7 meV/atom above DFT's lowest, where the learned potential had +1.1 above its own lowest of these.
On the final k-mesh, 6×2×2, the largest force is 0.024 eV/Å.
The gap is 3.44 eV, and the smallest direct one 3.47 eV.
The valence top lies at Y, and is 87% Cl p and 7% Bi s. Its inverse masses along x, y and z are 0.40, 0.16 and 1.45 per electron mass.
The conduction bottom lies at Γ, and is 72% Bi p, 11% Cl p, 11% Cl s and 3% Dy d. Its inverse masses along x, y and z are 2.42, 0.56 and 0.42 per electron mass.
The relaxation and the bands in r²SCAN+rVV10 took 1762 s on 60 CPU cores (AMD EPYC).
The bands nearest the valence top, in eV from it:
Γ: -0.42 -0.38 -0.35 -0.33 -0.30 -0.27 -0.21 -0.09 3.44 3.71 3.79 4.07 4.23 4.28 4.48 4.54
X: -0.71 -0.66 -0.62 -0.49 -0.48 -0.43 -0.35 -0.34 3.96 4.24 4.55 4.59 4.66 4.78 4.81 4.83
Y: -0.43 -0.38 -0.35 -0.34 -0.33 -0.25 -0.23 0.00 3.47 3.73 3.78 4.05 4.20 4.29 4.40 4.46
Z: -0.45 -0.41 -0.35 -0.34 -0.32 -0.26 -0.19 -0.13 3.55 3.58 3.81 4.11 4.14 4.30 4.45 4.56
R: -0.66 -0.62 -0.58 -0.47 -0.47 -0.46 -0.29 -0.29 3.93 4.27 4.54 4.60 4.66 4.70 4.83 4.88
T: -0.43 -0.42 -0.37 -0.35 -0.32 -0.30 -0.24 -0.01 3.58 3.60 3.81 4.09 4.11 4.31 4.38 4.49
U: -0.67 -0.62 -0.62 -0.50 -0.47 -0.41 -0.30 -0.29 3.95 4.28 4.54 4.58 4.68 4.72 4.85 4.89
V: -0.68 -0.61 -0.58 -0.53 -0.50 -0.43 -0.34 -0.33 3.94 4.24 4.55 4.60 4.66 4.74 4.78 4.83
0.5 of the way from Γ to X: -0.52 -0.47 -0.44 -0.42 -0.36 -0.28 -0.19 -0.15 4.00 4.27 4.38 4.45 4.51 4.67 4.68 4.80
0.5 of the way from Y to Γ: -0.44 -0.37 -0.35 -0.34 -0.28 -0.25 -0.24 -0.04 3.45 3.72 3.79 4.06 4.21 4.28 4.43 4.50
0.5 of the way from Γ to Z: -0.43 -0.40 -0.35 -0.34 -0.30 -0.28 -0.20 -0.11 3.48 3.67 3.80 4.08 4.19 4.29 4.46 4.56
0.5 of the way from R to Γ: -0.51 -0.47 -0.44 -0.42 -0.38 -0.30 -0.23 -0.17 4.01 4.25 4.36 4.47 4.54 4.65 4.72 4.78
0.5 of the way from Γ to T: -0.44 -0.38 -0.35 -0.35 -0.30 -0.28 -0.24 -0.05 3.49 3.68 3.80 4.07 4.18 4.29 4.43 4.51
0.5 of the way from U to Γ: -0.51 -0.48 -0.44 -0.44 -0.39 -0.31 -0.20 -0.15 3.99 4.24 4.37 4.48 4.56 4.65 4.70 4.78
0.5 of the way from Γ to V: -0.50 -0.46 -0.42 -0.41 -0.36 -0.27 -0.21 -0.16 4.01 4.27 4.37 4.45 4.49 4.65 4.71 4.79
The density of states per eV and atom, smeared by 0.1 eV, against the energy in eV from the valence top. An orbital's share counts only what lies in the atoms' spheres. Energies with no states are left out. Columns: total, Cl p, Zn d, Dy s, Dy d, Bi s, Bi p.
-5.6: 0.20 0.01 0.17 0.00 0.00 0.00 0.00
-5.4: 0.75 0.04 0.61 0.00 0.00 0.00 0.00
-5.2: 0.85 0.03 0.73 0.00 0.00 0.00 0.00
-5.0: 1.22 0.02 1.11 0.00 0.00 0.00 0.00
-4.8: 0.31 0.00 0.29 0.00 0.00 0.00 0.00
-4.6: 0.01 0.00 0.00 0.00 0.00 0.00 0.00
-4.4: 0.08 0.02 0.01 0.00 0.00 0.00 0.00
-4.2: 0.28 0.07 0.01 0.00 0.00 0.00 0.02
-4.0: 0.56 0.14 0.02 0.00 0.01 0.00 0.04
-3.8: 0.83 0.22 0.02 0.01 0.01 0.00 0.06
-3.6: 0.63 0.17 0.01 0.01 0.01 0.00 0.05
-3.4: 0.67 0.19 0.01 0.01 0.01 0.00 0.05
-3.2: 0.74 0.21 0.01 0.02 0.01 0.00 0.04
-3.0: 0.75 0.22 0.01 0.01 0.02 0.00 0.03
-2.8: 0.89 0.27 0.01 0.00 0.02 0.00 0.04
-2.6: 0.78 0.25 0.01 0.00 0.01 0.00 0.03
-2.4: 0.89 0.29 0.01 0.00 0.01 0.00 0.03
-2.2: 0.94 0.32 0.02 0.00 0.03 0.00 0.02
-2.0: 1.09 0.38 0.02 0.00 0.03 0.00 0.01
-1.8: 1.11 0.40 0.02 0.00 0.03 0.00 0.01
-1.6: 1.35 0.51 0.02 0.00 0.03 0.01 0.01
-1.4: 1.48 0.58 0.02 0.00 0.02 0.01 0.01
-1.2: 1.57 0.63 0.02 0.00 0.02 0.01 0.01
-1.0: 1.62 0.66 0.03 0.00 0.02 0.01 0.01
-0.8: 1.58 0.66 0.02 0.00 0.01 0.02 0.01
-0.6: 1.75 0.74 0.03 0.00 0.01 0.04 0.01
-0.4: 1.60 0.68 0.02 0.00 0.01 0.06 0.00
-0.2: 0.70 0.30 0.01 0.00 0.00 0.03 0.00
0.0: 0.11 0.05 0.00 0.00 0.00 0.00 0.00
3.4: 0.03 0.00 0.00 0.00 0.00 0.00 0.01
3.6: 0.07 0.01 0.00 0.00 0.00 0.00 0.03
3.8: 0.14 0.01 0.00 0.00 0.00 0.00 0.05
4.0: 0.34 0.04 0.00 0.00 0.00 0.00 0.14
4.2: 0.37 0.05 0.00 0.00 0.01 0.00 0.14
4.4: 0.56 0.07 0.00 0.00 0.03 0.00 0.21
4.6: 0.79 0.11 0.00 0.00 0.05 0.00 0.29
4.8: 0.94 0.13 0.00 0.00 0.07 0.00 0.34
5.0: 0.75 0.10 0.00 0.00 0.05 0.00 0.28
5.2: 0.40 0.06 0.00 0.00 0.04 0.00 0.14
5.4: 0.15 0.01 0.00 0.00 0.05 0.00 0.01
5.6: 0.15 0.02 0.00 0.00 0.04 0.00 0.00
5.8: 0.29 0.02 0.00 0.00 0.17 0.00 0.00
6.0: 0.36 0.03 0.00 0.00 0.18 0.00 0.01
6.2: 0.44 0.04 0.00 0.00 0.20 0.00 0.01
6.4: 0.49 0.04 0.00 0.00 0.27 0.00 0.01
6.6: 0.53 0.04 0.00 0.00 0.32 0.00 0.01
6.8: 0.45 0.04 0.00 0.00 0.21 0.00 0.00
7.0: 0.30 0.02 0.00 0.00 0.15 0.00 0.00
7.2: 0.18 0.01 0.00 0.00 0.09 0.00 0.00
7.4: 0.25 0.02 0.00 0.00 0.11 0.00 0.00
7.6: 0.20 0.01 0.00 0.00 0.07 0.00 0.00
7.8: 0.23 0.01 0.00 0.01 0.03 0.00 0.00
8.0: 0.34 0.02 0.00 0.01 0.04 0.00 0.00
8.2: 0.21 0.01 0.00 0.01 0.01 0.00 0.00
8.4: 0.32 0.02 0.00 0.01 0.01 0.00 0.00
8.6: 0.35 0.02 0.00 0.01 0.01 0.00 0.00
8.8: 0.45 0.03 0.00 0.04 0.01 0.00 0.00
9.0: 0.59 0.03 0.00 0.06 0.01 0.00 0.00
9.2: 0.55 0.03 0.00 0.05 0.01 0.00 0.00
9.4: 0.65 0.03 0.00 0.03 0.01 0.00 0.01
9.6: 0.58 0.03 0.00 0.01 0.01 0.00 0.01
9.8: 0.72 0.03 0.00 0.01 0.01 0.00 0.01
10.0: 0.57 0.03 0.00 0.00 0.01 0.00 0.00

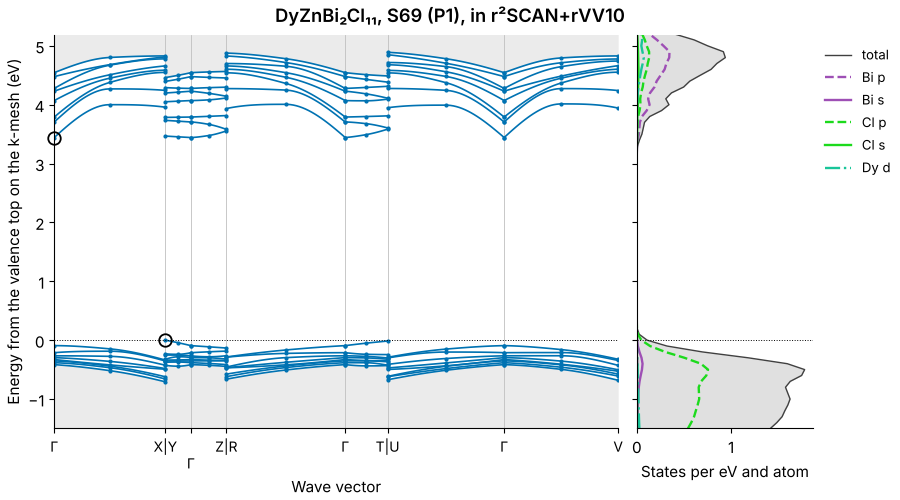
Bands and density of states of S69, in its cell of 30 atoms. The gap is 3.44 eV and indirect. The valence top lies at Y with most weight on Cl p, and the conduction bottom at Γ with most on Bi p. Dots are calculated levels and lines join them in order of energy; only 16 bands round the valence top were kept, and any others lie in the grey areas. Rings mark the band edges.

S70, an ordered state, has 30 atoms in the cell that was calculated.
Its relaxation, from the learned potential's structure, with the volume in Å³/atom, the pressure in GPa, the largest force in eV/Å and the energy in meV/atom above the last step's:
25.921 +0.62 0.422 +4.72
26.442 +0.24 0.411 +5.32
25.872 +0.25 0.147 +1.18
25.877 +0.14 0.074 +0.44
25.825 +0.16 0.040 +0.08
25.842 +0.14 0.017 0.00
Relaxed:
P1; a 3.844, b 12.100, c 16.705, α 86.1, β 90.0, γ 89.9
Dy 0.062 0.857 0.705
Dy 0.561 0.842 0.954
Zn 0.557 0.345 0.731
Zn 0.561 0.326 0.506
Bi 0.059 0.851 0.206
Bi 0.562 0.812 0.459
Bi 0.578 0.347 0.239
Bi 0.052 0.346 0.967
Cl 0.061 0.935 0.545
Cl 0.066 0.216 0.310
Cl 0.560 0.455 0.837
Cl 0.561 0.008 0.694
Cl 0.061 0.935 0.360
Cl 0.562 0.741 0.112
Cl 0.062 0.654 0.469
Cl 0.058 0.241 0.747
Cl 0.560 0.442 0.609
Cl 0.562 0.725 0.304
Cl 0.062 0.223 0.521
Cl 0.061 0.950 0.041
Cl 0.559 0.191 0.943
Cl 0.566 0.430 0.386
Cl 0.561 0.009 0.199
Cl 0.061 0.953 0.857
Cl 0.562 0.735 0.625
Cl 0.062 0.690 0.959
Cl 0.058 0.247 0.113
Cl 0.558 0.465 0.040
Cl 0.562 0.752 0.803
Cl 0.065 0.505 0.217
Dy has 8 Cl at 2.65–2.86 Å; Zn has 4 Cl at 2.28–2.31 Å; Bi has 7 or 8 Cl at 2.64–3.20 Å.
By those neighbours, the Dy polyhedra share edges and faces with one another and form chains; the Zn polyhedra share corners with one another and form chains; the Bi polyhedra share corners, edges and faces with one another and form chains. All the bonds between cations and anions together form sheets.

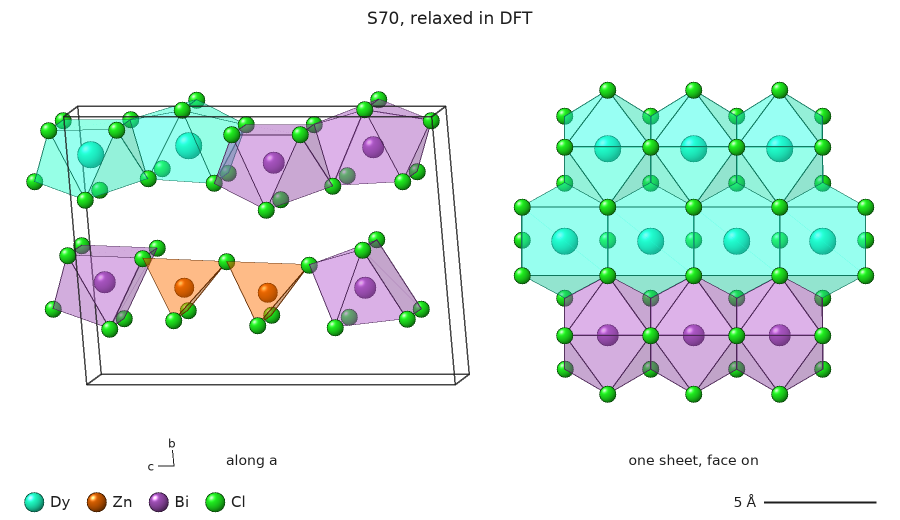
S70, relaxed in DFT, seen along a (left) and as one sheet, face on (right), with its conventional cell outlined. Polyhedra are drawn round Dy, Zn and Bi.

Volume 25.84 Å³/atom. Energy +0.5 meV/atom above DFT's lowest, where the learned potential had +1.2 above its own lowest of these.
On the final k-mesh, 6×2×2, the largest force is 0.024 eV/Å.
The gap is 3.44 eV, and the smallest direct one 3.47 eV.
The valence top lies at Y, and is 87% Cl p and 8% Bi s. Its inverse masses along x, y and z are 0.46, 0.10 and 1.54 per electron mass.
The conduction bottom lies at Γ, and is 72% Bi p, 12% Cl p, 10% Cl s and 3% Dy d. Its inverse masses along x, y and z are 2.30, 0.33 and 0.51 per electron mass.
The relaxation and the bands in r²SCAN+rVV10 took 1425 s on 60 CPU cores (Intel(R) Xeon(R) Processor).
The bands nearest the valence top, in eV from it:
Γ: -0.46 -0.43 -0.41 -0.38 -0.34 -0.30 -0.20 -0.12 3.44 3.59 3.77 4.05 4.11 4.28 4.46 4.50
X: -0.76 -0.72 -0.69 -0.56 -0.54 -0.47 -0.41 -0.33 3.91 4.24 4.51 4.56 4.60 4.65 4.72 4.82
Y: -0.49 -0.43 -0.41 -0.38 -0.36 -0.30 -0.26 0.00 3.47 3.61 3.77 4.03 4.09 4.28 4.40 4.41
Z: -0.47 -0.47 -0.42 -0.41 -0.39 -0.34 -0.17 -0.12 3.50 3.52 3.78 3.98 4.15 4.30 4.45 4.50
R: -0.71 -0.63 -0.63 -0.53 -0.52 -0.44 -0.39 -0.29 3.90 4.27 4.49 4.51 4.61 4.61 4.71 4.83
T: -0.49 -0.47 -0.42 -0.41 -0.39 -0.31 -0.25 -0.01 3.52 3.55 3.77 3.97 4.13 4.29 4.38 4.44
U: -0.70 -0.69 -0.66 -0.53 -0.48 -0.46 -0.41 -0.32 3.91 4.27 4.50 4.51 4.60 4.60 4.73 4.83
V: -0.74 -0.65 -0.65 -0.56 -0.55 -0.50 -0.39 -0.31 3.89 4.24 4.54 4.56 4.59 4.62 4.69 4.81
0.5 of the way from Γ to X: -0.53 -0.50 -0.48 -0.44 -0.40 -0.35 -0.25 -0.16 3.95 4.26 4.31 4.43 4.52 4.58 4.62 4.65
0.5 of the way from Y to Γ: -0.49 -0.43 -0.41 -0.37 -0.35 -0.30 -0.24 -0.05 3.45 3.60 3.77 4.04 4.10 4.28 4.42 4.45
0.5 of the way from Γ to Z: -0.46 -0.45 -0.41 -0.41 -0.36 -0.33 -0.18 -0.12 3.46 3.56 3.77 4.02 4.13 4.29 4.45 4.50
0.5 of the way from R to Γ: -0.55 -0.51 -0.48 -0.44 -0.41 -0.35 -0.27 -0.18 3.96 4.26 4.32 4.42 4.51 4.57 4.64 4.67
0.5 of the way from Γ to T: -0.49 -0.46 -0.41 -0.39 -0.36 -0.33 -0.22 -0.05 3.47 3.58 3.77 4.01 4.12 4.29 4.42 4.46
0.5 of the way from U to Γ: -0.54 -0.52 -0.48 -0.44 -0.43 -0.38 -0.25 -0.17 3.94 4.26 4.33 4.45 4.51 4.58 4.63 4.66
0.5 of the way from Γ to V: -0.54 -0.49 -0.47 -0.43 -0.39 -0.33 -0.27 -0.17 3.97 4.26 4.30 4.41 4.51 4.56 4.64 4.66
The density of states per eV and atom, smeared by 0.1 eV, against the energy in eV from the valence top. An orbital's share counts only what lies in the atoms' spheres. Energies with no states are left out. Columns: total, Cl p, Zn d, Dy s, Dy d, Bi s, Bi p.
-5.8: 0.01 0.00 0.01 0.00 0.00 0.00 0.00
-5.6: 0.37 0.02 0.30 0.00 0.00 0.00 0.00
-5.4: 0.73 0.04 0.60 0.00 0.00 0.00 0.00
-5.2: 0.99 0.03 0.87 0.00 0.00 0.00 0.00
-5.0: 1.09 0.02 1.00 0.00 0.00 0.00 0.00
-4.8: 0.14 0.00 0.13 0.00 0.00 0.00 0.00
-4.6: 0.01 0.00 0.00 0.00 0.00 0.00 0.00
-4.4: 0.13 0.03 0.01 0.00 0.00 0.00 0.01
-4.2: 0.33 0.08 0.02 0.00 0.00 0.00 0.02
-4.0: 0.58 0.15 0.02 0.00 0.01 0.00 0.04
-3.8: 0.80 0.22 0.01 0.01 0.01 0.00 0.06
-3.6: 0.64 0.18 0.01 0.01 0.01 0.00 0.05
-3.4: 0.75 0.21 0.01 0.01 0.01 0.00 0.05
-3.2: 0.66 0.19 0.01 0.01 0.01 0.00 0.03
-3.0: 0.84 0.25 0.01 0.01 0.02 0.00 0.04
-2.8: 0.89 0.28 0.01 0.00 0.02 0.00 0.04
-2.6: 0.77 0.25 0.01 0.00 0.01 0.00 0.03
-2.4: 0.85 0.28 0.01 0.00 0.01 0.00 0.03
-2.2: 0.98 0.34 0.02 0.00 0.03 0.00 0.02
-2.0: 1.10 0.39 0.02 0.00 0.03 0.00 0.01
-1.8: 1.17 0.43 0.02 0.00 0.03 0.01 0.01
-1.6: 1.38 0.52 0.02 0.00 0.03 0.01 0.01
-1.4: 1.54 0.60 0.02 0.00 0.03 0.01 0.01
-1.2: 1.56 0.62 0.02 0.00 0.02 0.01 0.01
-1.0: 1.61 0.66 0.03 0.00 0.02 0.01 0.01
-0.8: 1.61 0.67 0.02 0.00 0.01 0.02 0.01
-0.6: 1.80 0.76 0.03 0.00 0.01 0.05 0.01
-0.4: 1.39 0.59 0.02 0.00 0.01 0.06 0.00
-0.2: 0.52 0.23 0.01 0.00 0.00 0.02 0.00
0.0: 0.09 0.04 0.00 0.00 0.00 0.00 0.00
3.4: 0.04 0.00 0.00 0.00 0.00 0.00 0.02
3.6: 0.07 0.01 0.00 0.00 0.00 0.00 0.03
3.8: 0.18 0.02 0.00 0.00 0.00 0.00 0.07
4.0: 0.33 0.04 0.00 0.00 0.00 0.00 0.13
4.2: 0.40 0.05 0.00 0.00 0.01 0.00 0.15
4.4: 0.64 0.08 0.00 0.00 0.03 0.00 0.24
4.6: 0.88 0.12 0.00 0.00 0.05 0.00 0.33
4.8: 0.81 0.11 0.00 0.00 0.07 0.00 0.30
5.0: 0.73 0.10 0.00 0.00 0.05 0.00 0.27
5.2: 0.30 0.04 0.00 0.00 0.04 0.00 0.09
5.4: 0.13 0.01 0.00 0.00 0.05 0.00 0.00
5.6: 0.17 0.02 0.00 0.00 0.05 0.00 0.00
5.8: 0.29 0.02 0.00 0.00 0.17 0.00 0.00
6.0: 0.36 0.03 0.00 0.00 0.17 0.00 0.01
6.2: 0.48 0.04 0.00 0.00 0.23 0.00 0.01
6.4: 0.52 0.04 0.00 0.00 0.30 0.00 0.01
6.6: 0.50 0.04 0.00 0.00 0.29 0.00 0.01
6.8: 0.45 0.04 0.00 0.00 0.21 0.00 0.00
7.0: 0.26 0.02 0.00 0.00 0.14 0.00 0.00
7.2: 0.21 0.02 0.00 0.00 0.11 0.00 0.00
7.4: 0.23 0.02 0.00 0.00 0.09 0.00 0.00
7.6: 0.19 0.01 0.00 0.00 0.06 0.00 0.00
7.8: 0.27 0.02 0.00 0.01 0.04 0.00 0.00
8.0: 0.28 0.02 0.00 0.01 0.03 0.00 0.00
8.2: 0.25 0.02 0.00 0.01 0.01 0.00 0.00
8.4: 0.46 0.03 0.00 0.02 0.01 0.00 0.00
8.6: 0.33 0.02 0.00 0.02 0.00 0.00 0.00
8.8: 0.52 0.03 0.00 0.05 0.01 0.00 0.00
9.0: 0.56 0.03 0.00 0.05 0.01 0.00 0.00
9.2: 0.47 0.02 0.00 0.03 0.01 0.00 0.00
9.4: 0.53 0.02 0.00 0.02 0.01 0.00 0.01
9.6: 0.67 0.03 0.00 0.01 0.01 0.00 0.01
9.8: 0.65 0.03 0.00 0.01 0.01 0.00 0.01
10.0: 0.63 0.03 0.00 0.01 0.01 0.00 0.00

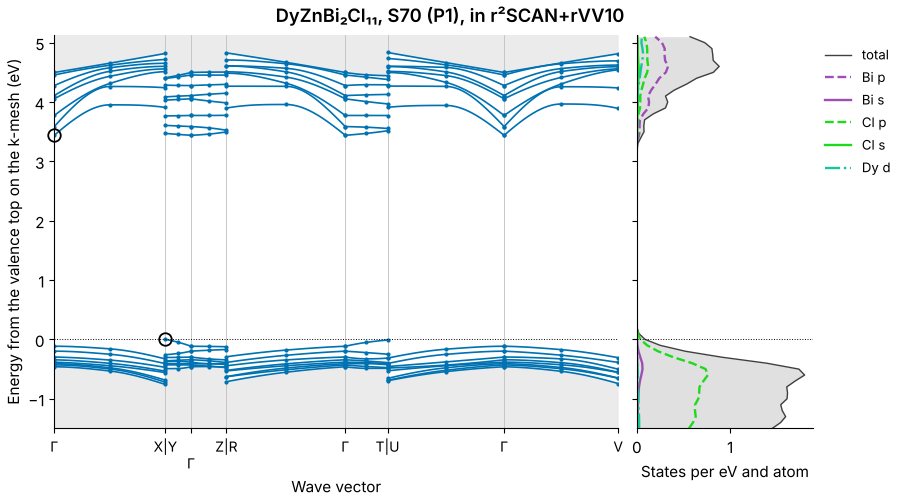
Bands and density of states of S70, in its cell of 30 atoms. The gap is 3.44 eV and indirect. The valence top lies at Y with most weight on Cl p, and the conduction bottom at Γ with most on Bi p. Dots are calculated levels and lines join them in order of energy; only 16 bands round the valence top were kept, and any others lie in the grey areas. Rings mark the band edges.

S71, an ordered state of polymorph S70, has 30 atoms in the cell that was calculated.
Its relaxation, from the learned potential's structure, with the volume in Å³/atom, the pressure in GPa, the largest force in eV/Å and the energy in meV/atom above the last step's:
25.923 +0.64 0.428 +5.06
26.444 +0.24 0.416 +5.65
25.885 +0.25 0.160 +1.28
25.858 +0.17 0.084 +0.47
25.823 +0.15 0.034 +0.08
25.843 +0.14 0.022 0.00
Relaxed:
P1; a 3.845, b 12.085, c 16.718, α 93.6, β 90.0, γ 90.0
Dy 0.207 0.807 0.534
Dy 0.707 0.848 0.289
Zn 0.216 0.335 0.256
Zn 0.223 0.317 0.480
Bi 0.708 0.840 0.785
Bi 0.221 0.336 0.747
Bi 0.698 0.333 0.019
Bi 0.203 0.829 0.038
Cl 0.707 0.923 0.451
Cl 0.214 0.420 0.600
Cl 0.215 0.443 0.149
Cl 0.208 0.999 0.301
Cl 0.707 0.921 0.629
Cl 0.206 0.726 0.877
Cl 0.707 0.656 0.525
Cl 0.716 0.231 0.241
Cl 0.219 0.433 0.377
Cl 0.206 0.719 0.686
Cl 0.721 0.213 0.466
Cl 0.707 0.944 0.946
Cl 0.204 0.179 0.044
Cl 0.711 0.494 0.769
Cl 0.207 0.999 0.788
Cl 0.707 0.947 0.139
Cl 0.207 0.729 0.372
Cl 0.706 0.671 0.035
Cl 0.711 0.204 0.676
Cl 0.204 0.453 0.946
Cl 0.206 0.739 0.193
Cl 0.701 0.235 0.874
Dy has 8 Cl at 2.64–2.85 Å; Zn has 4 Cl at 2.28–2.30 Å; Bi has 6 to 8 Cl at 2.64–3.21 Å (uncounted ones from 3.17).
By those neighbours, the Dy polyhedra share edges and faces with one another and form chains; the Zn polyhedra share corners with one another and form chains; the Bi polyhedra share corners, edges and faces with one another and form chains. All the bonds between cations and anions together form sheets.

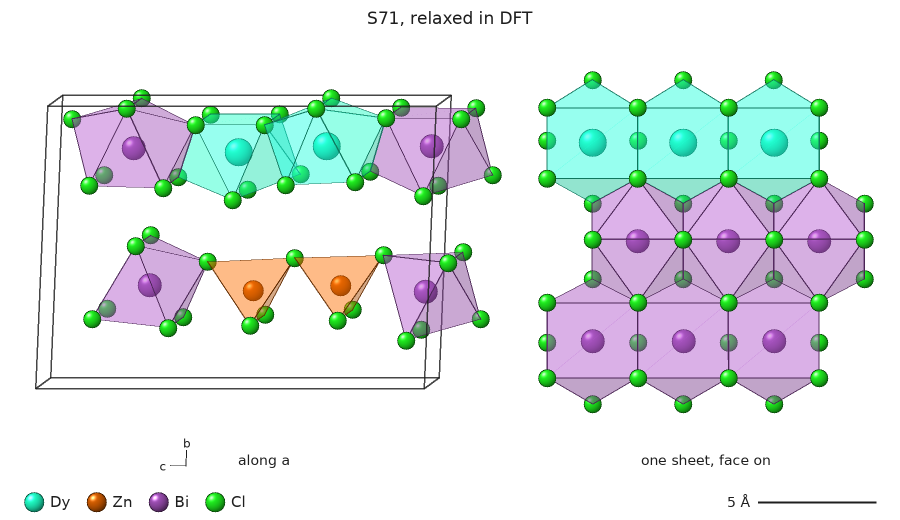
S71, relaxed in DFT, seen along a (left) and as one sheet, face on (right), with its conventional cell outlined. Polyhedra are drawn round Dy, Zn and Bi.

Volume 25.84 Å³/atom. Energy +0.7 meV/atom above DFT's lowest, where the learned potential had +1.2 above its own lowest of these.
On the final k-mesh, 6×2×2, the largest force is 0.023 eV/Å.
The gap is 3.44 eV, and the smallest direct one 3.47 eV.
The valence top lies at Y, and is 87% Cl p and 7% Bi s. Its inverse masses along x, y and z are 0.41, 0.17 and 1.46 per electron mass.
The conduction bottom lies at Γ, and is 72% Bi p, 11% Cl p, 11% Cl s and 3% Dy d. Its inverse masses along x, y and z are 2.42, 0.57 and 0.42 per electron mass.
The relaxation and the bands in r²SCAN+rVV10 took 1818 s on 60 CPU cores (Intel(R) Xeon(R) Processor).
The bands nearest the valence top, in eV from it:
Γ: -0.41 -0.38 -0.35 -0.33 -0.30 -0.27 -0.21 -0.09 3.44 3.71 3.79 4.07 4.23 4.28 4.48 4.55
X: -0.71 -0.66 -0.62 -0.49 -0.48 -0.43 -0.35 -0.34 3.96 4.25 4.55 4.59 4.66 4.78 4.81 4.83
Y: -0.42 -0.37 -0.35 -0.34 -0.33 -0.25 -0.23 0.00 3.47 3.73 3.78 4.05 4.20 4.29 4.40 4.46
Z: -0.45 -0.41 -0.35 -0.34 -0.32 -0.27 -0.19 -0.13 3.55 3.58 3.82 4.12 4.14 4.30 4.46 4.57
R_2: -0.66 -0.62 -0.58 -0.47 -0.47 -0.46 -0.29 -0.28 3.93 4.28 4.54 4.60 4.66 4.70 4.83 4.88
T_2: -0.43 -0.42 -0.36 -0.35 -0.32 -0.30 -0.24 -0.01 3.58 3.61 3.81 4.09 4.11 4.31 4.38 4.49
U_2: -0.67 -0.62 -0.61 -0.50 -0.47 -0.41 -0.30 -0.29 3.94 4.28 4.54 4.58 4.68 4.72 4.85 4.89
V_2: -0.68 -0.61 -0.58 -0.53 -0.50 -0.43 -0.34 -0.32 3.94 4.24 4.55 4.61 4.67 4.74 4.78 4.83
0.5 of the way from Γ to X: -0.52 -0.47 -0.44 -0.42 -0.36 -0.27 -0.19 -0.15 4.00 4.27 4.38 4.45 4.51 4.67 4.68 4.80
0.5 of the way from Y to Γ: -0.44 -0.37 -0.35 -0.34 -0.28 -0.25 -0.24 -0.04 3.45 3.72 3.79 4.06 4.21 4.28 4.43 4.50
0.5 of the way from Γ to Z: -0.43 -0.40 -0.35 -0.34 -0.30 -0.28 -0.20 -0.11 3.48 3.67 3.80 4.08 4.19 4.29 4.46 4.56
0.5 of the way from R_2 to Γ: -0.51 -0.46 -0.44 -0.42 -0.38 -0.30 -0.23 -0.17 4.01 4.25 4.36 4.47 4.55 4.66 4.72 4.78
0.5 of the way from Γ to T_2: -0.44 -0.38 -0.35 -0.34 -0.30 -0.28 -0.24 -0.05 3.49 3.68 3.80 4.07 4.18 4.29 4.43 4.51
0.5 of the way from U_2 to Γ: -0.51 -0.48 -0.44 -0.43 -0.39 -0.31 -0.20 -0.15 3.99 4.24 4.37 4.48 4.57 4.65 4.71 4.79
0.5 of the way from Γ to V_2: -0.50 -0.46 -0.42 -0.41 -0.36 -0.26 -0.21 -0.16 4.01 4.27 4.37 4.45 4.49 4.65 4.72 4.80
The density of states per eV and atom, smeared by 0.1 eV, against the energy in eV from the valence top. An orbital's share counts only what lies in the atoms' spheres. Energies with no states are left out. Columns: total, Cl p, Zn d, Dy s, Dy d, Bi s, Bi p.
-5.6: 0.21 0.01 0.17 0.00 0.00 0.00 0.00
-5.4: 0.74 0.04 0.61 0.00 0.00 0.00 0.00
-5.2: 0.85 0.03 0.73 0.00 0.00 0.00 0.00
-5.0: 1.21 0.02 1.10 0.00 0.00 0.00 0.00
-4.8: 0.32 0.00 0.30 0.00 0.00 0.00 0.00
-4.6: 0.01 0.00 0.00 0.00 0.00 0.00 0.00
-4.4: 0.08 0.02 0.01 0.00 0.00 0.00 0.00
-4.2: 0.28 0.07 0.01 0.00 0.00 0.00 0.02
-4.0: 0.57 0.14 0.02 0.00 0.01 0.00 0.04
-3.8: 0.83 0.22 0.02 0.01 0.01 0.00 0.06
-3.6: 0.63 0.17 0.01 0.01 0.01 0.00 0.05
-3.4: 0.68 0.19 0.01 0.01 0.01 0.00 0.05
-3.2: 0.74 0.21 0.01 0.02 0.01 0.00 0.04
-3.0: 0.74 0.22 0.01 0.01 0.02 0.00 0.03
-2.8: 0.89 0.27 0.01 0.00 0.02 0.00 0.04
-2.6: 0.78 0.25 0.01 0.00 0.01 0.00 0.03
-2.4: 0.89 0.29 0.01 0.00 0.01 0.00 0.03
-2.2: 0.94 0.32 0.01 0.00 0.03 0.00 0.02
-2.0: 1.09 0.38 0.02 0.00 0.03 0.00 0.01
-1.8: 1.11 0.40 0.02 0.00 0.03 0.00 0.01
-1.6: 1.35 0.51 0.02 0.00 0.03 0.01 0.01
-1.4: 1.48 0.58 0.02 0.00 0.02 0.01 0.01
-1.2: 1.57 0.62 0.02 0.00 0.02 0.01 0.01
-1.0: 1.62 0.66 0.03 0.00 0.02 0.01 0.01
-0.8: 1.58 0.66 0.02 0.00 0.01 0.02 0.01
-0.6: 1.74 0.74 0.03 0.00 0.01 0.04 0.01
-0.4: 1.60 0.68 0.02 0.00 0.01 0.06 0.00
-0.2: 0.70 0.30 0.01 0.00 0.00 0.03 0.00
0.0: 0.11 0.05 0.00 0.00 0.00 0.00 0.00
3.4: 0.03 0.00 0.00 0.00 0.00 0.00 0.01
3.6: 0.07 0.01 0.00 0.00 0.00 0.00 0.03
3.8: 0.14 0.01 0.00 0.00 0.00 0.00 0.06
4.0: 0.34 0.04 0.00 0.00 0.00 0.00 0.13
4.2: 0.36 0.04 0.00 0.00 0.01 0.00 0.14
4.4: 0.56 0.07 0.00 0.00 0.03 0.00 0.21
4.6: 0.79 0.11 0.00 0.00 0.05 0.00 0.29
4.8: 0.94 0.13 0.00 0.00 0.07 0.00 0.34
5.0: 0.75 0.11 0.00 0.00 0.05 0.00 0.28
5.2: 0.40 0.06 0.00 0.00 0.04 0.00 0.14
5.4: 0.15 0.01 0.00 0.00 0.05 0.00 0.01
5.6: 0.15 0.02 0.00 0.00 0.04 0.00 0.00
5.8: 0.29 0.02 0.00 0.00 0.17 0.00 0.00
6.0: 0.36 0.02 0.00 0.00 0.18 0.00 0.01
6.2: 0.44 0.04 0.00 0.00 0.20 0.00 0.01
6.4: 0.49 0.04 0.00 0.00 0.27 0.00 0.01
6.6: 0.54 0.04 0.00 0.00 0.32 0.00 0.01
6.8: 0.44 0.04 0.00 0.00 0.21 0.00 0.00
7.0: 0.30 0.03 0.00 0.00 0.16 0.00 0.00
7.2: 0.17 0.01 0.00 0.00 0.09 0.00 0.00
7.4: 0.25 0.02 0.00 0.00 0.11 0.00 0.00
7.6: 0.20 0.01 0.00 0.00 0.07 0.00 0.00
7.8: 0.23 0.01 0.00 0.01 0.04 0.00 0.00
8.0: 0.34 0.02 0.00 0.01 0.04 0.00 0.00
8.2: 0.21 0.01 0.00 0.01 0.01 0.00 0.00
8.4: 0.32 0.02 0.00 0.01 0.01 0.00 0.00
8.6: 0.35 0.02 0.00 0.01 0.01 0.00 0.00
8.8: 0.45 0.03 0.00 0.04 0.01 0.00 0.00
9.0: 0.59 0.03 0.00 0.06 0.01 0.00 0.00
9.2: 0.55 0.03 0.00 0.05 0.01 0.00 0.00
9.4: 0.66 0.03 0.00 0.03 0.01 0.00 0.01
9.6: 0.58 0.03 0.00 0.01 0.01 0.00 0.01
9.8: 0.71 0.03 0.00 0.01 0.01 0.00 0.01
10.0: 0.58 0.03 0.00 0.00 0.01 0.00 0.00

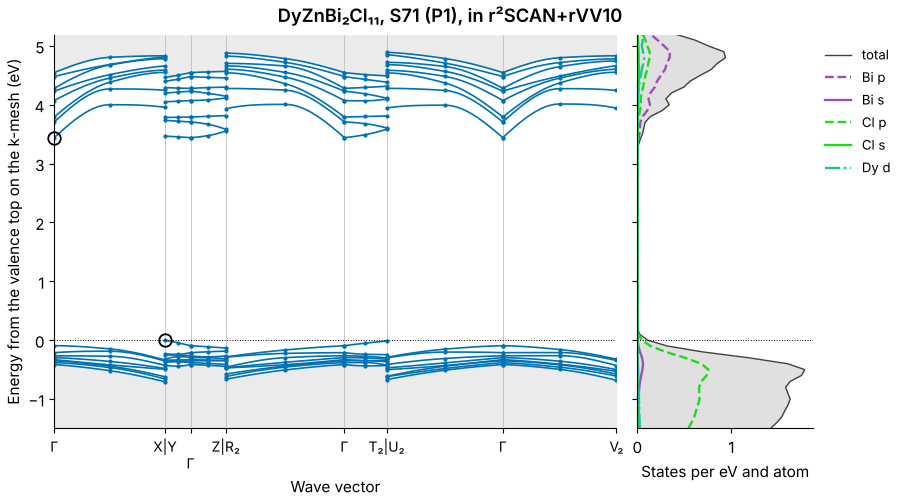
Bands and density of states of S71, in its cell of 30 atoms. The gap is 3.44 eV and indirect. The valence top lies at Y with most weight on Cl p, and the conduction bottom at Γ with most on Bi p. Dots are calculated levels and lines join them in order of energy; only 16 bands round the valence top were kept, and any others lie in the grey areas. Rings mark the band edges.

S73, an ordered state of polymorph S70, has 30 atoms in the cell that was calculated.
Its relaxation, from the learned potential's structure, with the volume in Å³/atom, the pressure in GPa, the largest force in eV/Å and the energy in meV/atom above the last step's:
25.902 +0.64 0.427 +5.12
26.422 +0.25 0.415 +5.70
25.860 +0.25 0.162 +1.24
25.858 +0.17 0.083 +0.41
25.815 +0.16 0.043 +0.04
25.852 +0.14 0.023 -0.02
25.953 +0.02 0.026 0.00
Relaxed:
P1; a 3.850, b 12.108, c 16.735, α 93.5, β 90.1, γ 90.0
Dy 0.465 0.183 0.451
Dy 0.965 0.142 0.696
Zn 0.461 0.655 0.728
Zn 0.464 0.671 0.503
Bi 0.968 0.150 0.200
Bi 0.455 0.653 0.237
Bi 0.974 0.657 0.965
Bi 0.466 0.161 0.947
Cl 0.965 0.067 0.534
Cl 0.964 0.785 0.308
Cl 0.462 0.548 0.835
Cl 0.464 0.992 0.684
Cl 0.965 0.068 0.356
Cl 0.466 0.264 0.108
Cl 0.965 0.333 0.460
Cl 0.962 0.759 0.742
Cl 0.463 0.556 0.607
Cl 0.466 0.271 0.299
Cl 0.964 0.775 0.518
Cl 0.965 0.047 0.039
Cl 0.468 0.811 0.940
Cl 0.462 0.569 0.384
Cl 0.465 0.991 0.197
Cl 0.965 0.044 0.846
Cl 0.465 0.260 0.613
Cl 0.966 0.319 0.950
Cl 0.971 0.754 0.110
Cl 0.468 0.537 0.039
Cl 0.465 0.251 0.792
Cl 0.964 0.495 0.216
Dy has 8 Cl at 2.65–2.85 Å; Zn has 4 Cl at 2.28–2.31 Å; Bi has 7 or 8 Cl at 2.64–3.21 Å.
By those neighbours, the Dy polyhedra share edges and faces with one another and form chains; the Zn polyhedra share corners with one another and form chains; the Bi polyhedra share corners, edges and faces with one another and form chains. All the bonds between cations and anions together form sheets.

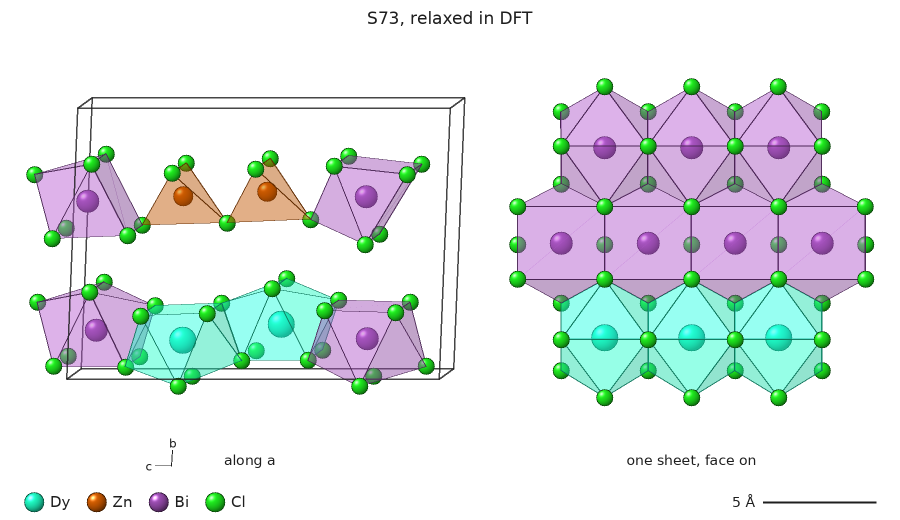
S73, relaxed in DFT, seen along a (left) and as one sheet, face on (right), with its conventional cell outlined. Polyhedra are drawn round Dy, Zn and Bi.

Volume 25.95 Å³/atom. Energy +0.8 meV/atom above DFT's lowest, where the learned potential had +1.5 above its own lowest of these.
On the final k-mesh, 6×2×2, the largest force is 0.024 eV/Å.
The gap is 3.43 eV, and the smallest direct one 3.46 eV.
The valence top lies at Y, and is 87% Cl p and 7% Bi s. Its inverse masses along x, y and z are 0.41, 0.17 and 1.45 per electron mass.
The conduction bottom lies at Γ, and is 72% Bi p, 11% Cl p, 11% Cl s and 3% Dy d. Its inverse masses along x, y and z are 2.42, 0.58 and 0.42 per electron mass.
The relaxation and the bands in r²SCAN+rVV10 took 4519 s on 60 CPU cores (Intel(R) Xeon(R) Processor).
The bands nearest the valence top, in eV from it:
Γ: -0.41 -0.38 -0.35 -0.33 -0.30 -0.27 -0.21 -0.09 3.43 3.70 3.78 4.06 4.22 4.27 4.47 4.55
X: -0.70 -0.66 -0.62 -0.49 -0.48 -0.42 -0.35 -0.33 3.94 4.25 4.54 4.58 4.66 4.77 4.81 4.82
Y: -0.42 -0.37 -0.35 -0.34 -0.32 -0.25 -0.23 0.00 3.46 3.73 3.77 4.04 4.19 4.28 4.39 4.47
Z: -0.45 -0.41 -0.35 -0.34 -0.32 -0.27 -0.18 -0.13 3.54 3.57 3.81 4.11 4.13 4.29 4.45 4.57
R_2: -0.66 -0.61 -0.57 -0.47 -0.46 -0.46 -0.29 -0.28 3.92 4.29 4.53 4.59 4.65 4.69 4.82 4.87
T_2: -0.42 -0.42 -0.36 -0.35 -0.32 -0.30 -0.25 -0.01 3.58 3.60 3.80 4.08 4.10 4.30 4.38 4.49
U_2: -0.66 -0.62 -0.61 -0.50 -0.47 -0.41 -0.30 -0.29 3.94 4.29 4.53 4.57 4.67 4.71 4.84 4.88
V_2: -0.68 -0.60 -0.57 -0.52 -0.49 -0.43 -0.34 -0.32 3.93 4.25 4.54 4.59 4.66 4.73 4.77 4.82
0.5 of the way from Γ to X: -0.52 -0.46 -0.44 -0.42 -0.36 -0.27 -0.19 -0.14 3.99 4.25 4.38 4.44 4.50 4.66 4.67 4.79
0.5 of the way from Y to Γ: -0.44 -0.37 -0.35 -0.33 -0.28 -0.25 -0.24 -0.04 3.44 3.71 3.78 4.05 4.20 4.27 4.42 4.51
0.5 of the way from Γ to Z: -0.43 -0.39 -0.35 -0.34 -0.30 -0.28 -0.20 -0.11 3.47 3.66 3.79 4.07 4.18 4.28 4.46 4.56
0.5 of the way from R_2 to Γ: -0.50 -0.46 -0.44 -0.41 -0.38 -0.30 -0.22 -0.17 4.00 4.24 4.36 4.46 4.54 4.65 4.71 4.77
0.5 of the way from Γ to T_2: -0.44 -0.38 -0.35 -0.34 -0.30 -0.28 -0.24 -0.05 3.48 3.67 3.79 4.06 4.17 4.28 4.42 4.52
0.5 of the way from U_2 to Γ: -0.51 -0.48 -0.44 -0.43 -0.39 -0.31 -0.20 -0.15 3.98 4.23 4.37 4.47 4.56 4.64 4.70 4.77
0.5 of the way from Γ to V_2: -0.49 -0.45 -0.41 -0.41 -0.36 -0.26 -0.21 -0.16 4.00 4.26 4.37 4.44 4.48 4.64 4.70 4.79
The density of states per eV and atom, smeared by 0.1 eV, against the energy in eV from the valence top. An orbital's share counts only what lies in the atoms' spheres. Energies with no states are left out. Columns: total, Cl p, Zn d, Dy s, Dy d, Bi s, Bi p.
-5.6: 0.19 0.01 0.16 0.00 0.00 0.00 0.00
-5.4: 0.74 0.04 0.61 0.00 0.00 0.00 0.00
-5.2: 0.84 0.03 0.72 0.00 0.00 0.00 0.00
-5.0: 1.21 0.02 1.10 0.00 0.00 0.00 0.00
-4.8: 0.33 0.00 0.31 0.00 0.00 0.00 0.00
-4.6: 0.01 0.00 0.01 0.00 0.00 0.00 0.00
-4.4: 0.07 0.02 0.01 0.00 0.00 0.00 0.00
-4.2: 0.27 0.06 0.01 0.00 0.00 0.00 0.02
-4.0: 0.53 0.14 0.02 0.00 0.01 0.00 0.04
-3.8: 0.83 0.22 0.02 0.01 0.01 0.00 0.06
-3.6: 0.64 0.17 0.01 0.01 0.01 0.00 0.05
-3.4: 0.67 0.19 0.01 0.01 0.01 0.00 0.05
-3.2: 0.74 0.21 0.01 0.02 0.01 0.00 0.04
-3.0: 0.74 0.22 0.01 0.01 0.02 0.00 0.03
-2.8: 0.89 0.27 0.01 0.00 0.02 0.00 0.04
-2.6: 0.78 0.25 0.01 0.00 0.01 0.00 0.03
-2.4: 0.90 0.30 0.01 0.00 0.01 0.00 0.03
-2.2: 0.93 0.32 0.01 0.00 0.03 0.00 0.02
-2.0: 1.09 0.38 0.02 0.00 0.03 0.00 0.01
-1.8: 1.10 0.40 0.02 0.00 0.03 0.00 0.01
-1.6: 1.35 0.51 0.02 0.00 0.03 0.01 0.01
-1.4: 1.48 0.58 0.02 0.00 0.02 0.01 0.01
-1.2: 1.57 0.63 0.02 0.00 0.02 0.01 0.01
-1.0: 1.63 0.66 0.03 0.00 0.02 0.01 0.01
-0.8: 1.59 0.66 0.02 0.00 0.01 0.02 0.01
-0.6: 1.76 0.74 0.03 0.00 0.01 0.04 0.00
-0.4: 1.61 0.69 0.02 0.00 0.01 0.06 0.00
-0.2: 0.70 0.30 0.01 0.00 0.00 0.03 0.00
0.0: 0.11 0.05 0.00 0.00 0.00 0.00 0.00
3.4: 0.03 0.00 0.00 0.00 0.00 0.00 0.01
3.6: 0.07 0.01 0.00 0.00 0.00 0.00 0.03
3.8: 0.15 0.02 0.00 0.00 0.00 0.00 0.06
4.0: 0.34 0.04 0.00 0.00 0.00 0.00 0.13
4.2: 0.37 0.05 0.00 0.00 0.01 0.00 0.14
4.4: 0.57 0.07 0.00 0.00 0.03 0.00 0.22
4.6: 0.79 0.11 0.00 0.00 0.05 0.00 0.30
4.8: 0.95 0.13 0.00 0.00 0.07 0.00 0.35
5.0: 0.74 0.10 0.00 0.00 0.05 0.00 0.28
5.2: 0.38 0.05 0.00 0.00 0.04 0.00 0.12
5.4: 0.15 0.01 0.00 0.00 0.05 0.00 0.01
5.6: 0.15 0.02 0.00 0.00 0.04 0.00 0.00
5.8: 0.30 0.02 0.00 0.00 0.17 0.00 0.00
6.0: 0.36 0.03 0.00 0.00 0.18 0.00 0.01
6.2: 0.44 0.04 0.00 0.00 0.21 0.00 0.01
6.4: 0.49 0.04 0.00 0.00 0.27 0.00 0.01
6.6: 0.53 0.04 0.00 0.00 0.32 0.00 0.01
6.8: 0.45 0.04 0.00 0.00 0.22 0.00 0.00
7.0: 0.29 0.02 0.00 0.00 0.15 0.00 0.00
7.2: 0.18 0.01 0.00 0.00 0.09 0.00 0.00
7.4: 0.25 0.02 0.00 0.00 0.11 0.00 0.00
7.6: 0.20 0.01 0.00 0.00 0.07 0.00 0.00
7.8: 0.24 0.02 0.00 0.01 0.04 0.00 0.00
8.0: 0.34 0.02 0.00 0.01 0.04 0.00 0.00
8.2: 0.20 0.01 0.00 0.01 0.01 0.00 0.00
8.4: 0.32 0.02 0.00 0.01 0.01 0.00 0.00
8.6: 0.35 0.02 0.00 0.01 0.01 0.00 0.00
8.8: 0.46 0.03 0.00 0.04 0.01 0.00 0.00
9.0: 0.59 0.03 0.00 0.06 0.01 0.00 0.00
9.2: 0.55 0.03 0.00 0.04 0.01 0.00 0.00
9.4: 0.66 0.03 0.00 0.03 0.01 0.00 0.01
9.6: 0.58 0.03 0.00 0.01 0.01 0.00 0.01
9.8: 0.71 0.03 0.00 0.01 0.01 0.00 0.01
10.0: 0.58 0.03 0.00 0.00 0.01 0.00 0.00

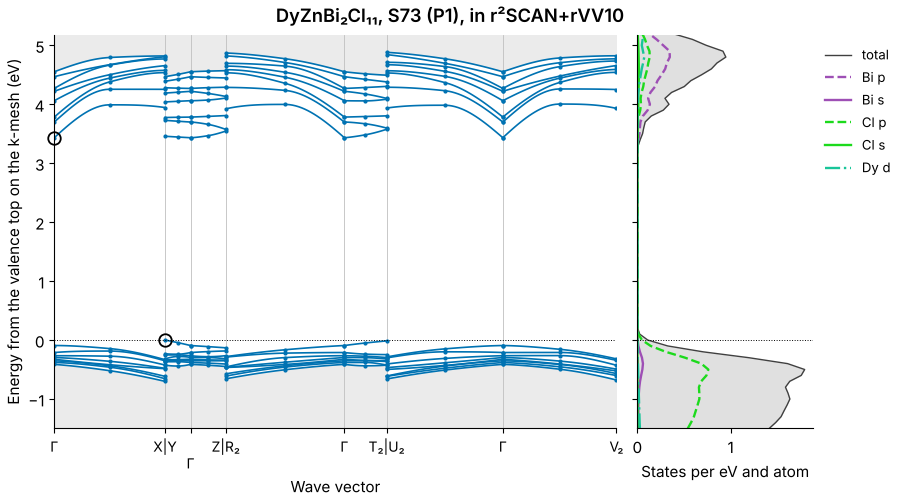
Bands and density of states of S73, in its cell of 30 atoms. The gap is 3.43 eV and indirect. The valence top lies at Y with most weight on Cl p, and the conduction bottom at Γ with most on Bi p. Dots are calculated levels and lines join them in order of energy; only 16 bands round the valence top were kept, and any others lie in the grey areas. Rings mark the band edges.

S735, an ordered state, has 30 atoms in the cell that was calculated.
Relaxed:
P1; a 3.908, b 12.322, c 17.289, α 83.3, β 90.0, γ 80.9
Dy 0.997 0.272 0.570
Dy 0.976 0.317 0.069
Zn 0.953 0.360 0.819
Zn 0.928 0.419 0.335
Bi 0.191 0.855 0.885
Bi 0.737 0.816 0.640
Bi 0.194 0.838 0.385
Bi 0.735 0.828 0.135
Cl 0.173 0.922 0.521
Cl 0.012 0.243 0.932
Cl 0.424 0.418 0.562
Cl 0.626 0.009 0.856
Cl 0.163 0.940 0.707
Cl 0.767 0.732 0.974
Cl 0.304 0.662 0.639
Cl 0.569 0.127 0.579
Cl 0.402 0.461 0.808
Cl 0.769 0.729 0.790
Cl 0.011 0.244 0.724
Cl 0.159 0.947 0.018
Cl 0.004 0.259 0.417
Cl 0.407 0.454 0.021
Cl 0.634 0.995 0.363
Cl 0.161 0.947 0.206
Cl 0.779 0.711 0.471
Cl 0.300 0.673 0.135
Cl 0.545 0.178 0.114
Cl 0.382 0.510 0.356
Cl 0.767 0.733 0.283
Cl 0.937 0.396 0.205
Dy has 6 Cl at 2.63–2.67 Å; Zn has 4 Cl at 2.27–2.30 Å; Bi has 7 or 8 Cl at 2.67–3.15 Å (uncounted ones from 3.23).
By those neighbours, the Dy polyhedra share edges with one another and form chains; the Zn polyhedra share corners with one another and form chains; the Bi polyhedra share corners, edges and faces with one another and form sheets. All the bonds between cations and anions together form sheets.
Volume 27.21 Å³/atom. Energy +11.4 meV/atom above DFT's lowest, where the learned potential had +8.1 above its own lowest of these.
On the final k-mesh, 6×2×2, the largest force is 0.035 eV/Å.
The gap is 3.43 eV, and the smallest direct one 3.46 eV.
The valence top lies at 0.5 of the way from Γ to X, and is 90% Cl p and 6% Bi s. Its inverse masses along x, y and z are 0.54, -0.03 and 0.66 per electron mass.
The conduction bottom lies at Z, and is 76% Bi p, 11% Cl s and 9% Cl p. Its inverse masses along x, y and z are 2.93, 0.34 and 2.06 per electron mass.
The relaxation and the bands in r²SCAN+rVV10 took 1097 s on 16 CPU cores (AMD EPYC).

S774, an ordered state, has 15 atoms in the cell that was calculated.
Relaxed:
P1; a 3.899, b 8.758, c 12.256, α 83.1, β 80.9, γ 90.0
Dy 0.279 0.863 0.708
Zn 0.329 0.350 0.611
Bi 0.057 0.222 0.151
Bi 0.545 0.716 0.175
Cl 0.101 0.958 0.064
Cl 0.258 0.152 0.751
Cl 0.852 0.917 0.562
Cl 0.636 0.277 0.996
Cl 0.107 0.585 0.052
Cl 0.494 0.055 0.280
Cl 0.969 0.721 0.330
Cl 0.706 0.817 0.854
Cl 0.879 0.345 0.511
Cl 0.501 0.425 0.266
Cl 0.282 0.563 0.703
Dy has 6 Cl at 2.63–2.65 Å; Zn has 4 Cl at 2.27–2.30 Å; Bi has 7 Cl at 2.65–3.08 Å.
By those neighbours, the Dy polyhedra share edges with one another and form chains; the Zn polyhedra share corners with one another and form chains; the Bi polyhedra share corners and faces with one another and form sheets. All the bonds between cations and anions together form sheets.
Volume 27.34 Å³/atom. Energy +12.2 meV/atom above DFT's lowest, where the learned potential had +8.4 above its own lowest of these.
On the final k-mesh, 6×3×2, the largest force is 0.010 eV/Å.
The gap is 3.44 eV, and the smallest direct one 3.55 eV.
The valence top lies at 0.5 of the way from Y to Γ, and is 89% Cl p and 7% Bi s. Its inverse masses along x, y and z are 0.77, 0.79 and -0.04 per electron mass.
The conduction bottom lies at Z, and is 76% Bi p, 11% Cl s and 9% Cl p. Its inverse masses along x, y and z are 2.90, 2.09 and 0.28 per electron mass.
The relaxation and the bands in r²SCAN+rVV10 took 2042 s on 16 CPU cores (AMD EPYC).

S79, an ordered state of polymorph S81, has 30 atoms in the cell that was calculated.
Its relaxation, from the learned potential's structure, with the volume in Å³/atom, the pressure in GPa, the largest force in eV/Å and the energy in meV/atom above the last step's:
26.025 +0.63 0.410 +4.72
26.549 +0.25 0.402 +5.30
25.981 +0.24 0.148 +1.17
25.970 +0.16 0.075 +0.44
25.923 +0.17 0.035 +0.09
25.963 +0.17 0.015 0.00
26.131 -0.10 0.032 +0.08
26.030 +0.01 0.009 0.00
Relaxed:
P1; a 3.849, b 14.657, c 14.818, α 110.9, β 90.0, γ 90.0
Dy 0.376 0.327 0.502
Dy 0.876 0.583 0.742
Zn 0.380 0.019 0.696
Zn 0.378 0.799 0.465
Bi 0.877 0.090 0.240
Bi 0.872 0.559 0.229
Bi 0.386 0.293 0.952
Bi 0.374 0.819 0.007
Cl 0.876 0.475 0.540
Cl 0.377 0.737 0.301
Cl 0.380 0.186 0.760
Cl 0.376 0.660 0.670
Cl 0.876 0.295 0.356
Cl 0.376 0.934 0.208
Cl 0.876 0.250 0.575
Cl 0.880 0.957 0.737
Cl 0.380 0.965 0.529
Cl 0.376 0.126 0.392
Cl 0.878 0.737 0.508
Cl 0.876 0.974 0.038
Cl 0.879 0.161 0.949
Cl 0.375 0.541 0.092
Cl 0.376 0.169 0.163
Cl 0.876 0.782 0.854
Cl 0.376 0.436 0.702
Cl 0.876 0.740 0.084
Cl 0.375 0.511 0.335
Cl 0.879 0.388 0.891
Cl 0.376 0.613 0.888
Cl 0.874 0.369 0.134
Dy has 8 Cl at 2.65–2.84 Å; Zn has 4 Cl at 2.28–2.31 Å; Bi has 7 or 8 Cl at 2.63–3.20 Å.
By those neighbours, the Dy polyhedra share edges and faces with one another and form chains; the Zn polyhedra share corners with one another and form chains; the Bi polyhedra share corners, edges and faces with one another and form chains. All the bonds between cations and anions together form sheets.

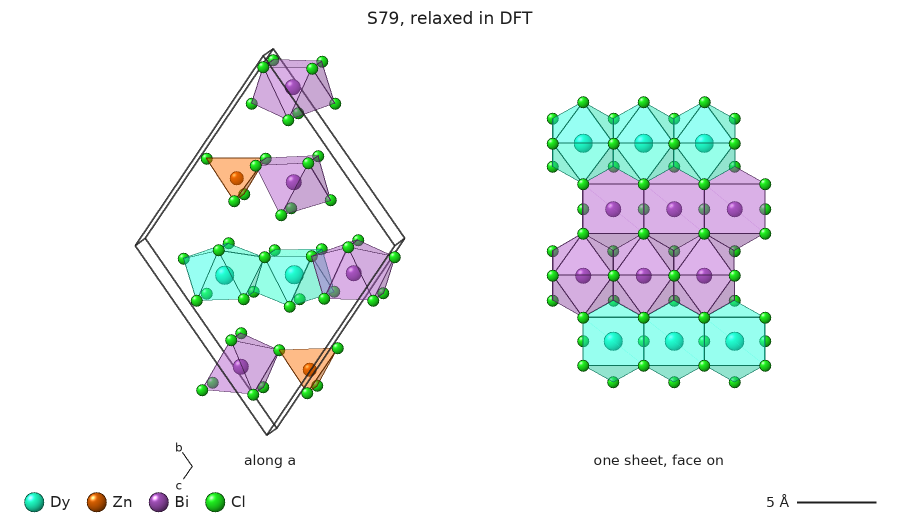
S79, relaxed in DFT, seen along a (left) and as one sheet, face on (right), with its conventional cell outlined. Polyhedra are drawn round Dy, Zn and Bi.

Volume 26.03 Å³/atom. Energy +1.7 meV/atom above DFT's lowest, where the learned potential had +1.8 above its own lowest of these.
On the final k-mesh, 6×2×2, the largest force is 0.016 eV/Å.
The gap is 3.42 eV, and the smallest direct one 3.46 eV.
The valence top lies at Z, and is 87% Cl p and 8% Bi s. Its inverse masses along x, y and z are 0.44, 0.53 and 1.09 per electron mass.
The conduction bottom lies at Γ, and is 72% Bi p, 12% Cl p and 10% Cl s. Its inverse masses along x, y and z are 2.38, 0.46 and 0.40 per electron mass.
The relaxation and the bands in r²SCAN+rVV10 took 1698 s on 60 CPU cores (Intel(R) Xeon(R) Processor).
The bands nearest the valence top, in eV from it:
Γ: -0.50 -0.48 -0.43 -0.41 -0.37 -0.27 -0.18 -0.12 3.42 3.57 3.75 3.97 4.10 4.26 4.46 4.50
X: -0.74 -0.69 -0.67 -0.55 -0.54 -0.45 -0.34 -0.32 3.89 4.23 4.54 4.54 4.59 4.63 4.66 4.75
Y: -0.48 -0.46 -0.44 -0.41 -0.37 -0.28 -0.25 -0.01 3.46 3.57 3.76 3.94 4.07 4.26 4.39 4.44
Z: -0.50 -0.46 -0.44 -0.41 -0.35 -0.31 -0.24 0.00 3.49 3.53 3.78 3.98 4.03 4.27 4.37 4.44
R_2: -0.78 -0.71 -0.69 -0.55 -0.52 -0.45 -0.38 -0.34 3.88 4.22 4.52 4.55 4.62 4.63 4.68 4.78
T_2: -0.48 -0.47 -0.41 -0.40 -0.39 -0.31 -0.15 -0.13 3.47 3.49 3.78 4.02 4.04 4.27 4.43 4.50
U_2: -0.73 -0.69 -0.66 -0.55 -0.55 -0.49 -0.34 -0.30 3.88 4.21 4.52 4.57 4.58 4.60 4.67 4.77
V_2: -0.69 -0.67 -0.65 -0.58 -0.53 -0.47 -0.34 -0.32 3.87 4.23 4.56 4.57 4.57 4.59 4.66 4.76
0.5 of the way from Γ to X: -0.58 -0.56 -0.51 -0.46 -0.42 -0.37 -0.27 -0.16 3.94 4.29 4.34 4.37 4.49 4.53 4.56 4.67
0.5 of the way from Y to Γ: -0.50 -0.45 -0.43 -0.41 -0.38 -0.28 -0.23 -0.05 3.44 3.57 3.75 3.95 4.09 4.26 4.43 4.46
0.5 of the way from Γ to Z: -0.50 -0.47 -0.41 -0.41 -0.37 -0.30 -0.22 -0.05 3.45 3.55 3.77 3.98 4.07 4.27 4.41 4.47
0.5 of the way from R_2 to Γ: -0.56 -0.54 -0.51 -0.45 -0.42 -0.38 -0.26 -0.16 3.93 4.28 4.29 4.41 4.46 4.54 4.60 4.68
0.5 of the way from Γ to T_2: -0.50 -0.45 -0.42 -0.41 -0.38 -0.30 -0.17 -0.12 3.43 3.54 3.77 3.99 4.08 4.26 4.44 4.50
0.5 of the way from U_2 to Γ: -0.57 -0.54 -0.50 -0.44 -0.40 -0.35 -0.28 -0.18 3.95 4.26 4.29 4.40 4.45 4.53 4.62 4.68
0.5 of the way from Γ to V_2: -0.56 -0.55 -0.50 -0.45 -0.41 -0.34 -0.28 -0.17 3.95 4.29 4.33 4.36 4.47 4.52 4.60 4.67
The density of states per eV and atom, smeared by 0.1 eV, against the energy in eV from the valence top. An orbital's share counts only what lies in the atoms' spheres. Energies with no states are left out. Columns: total, Cl p, Zn d, Dy s, Dy d, Bi s, Bi p.
-5.8: 0.01 0.00 0.01 0.00 0.00 0.00 0.00
-5.6: 0.35 0.02 0.29 0.00 0.00 0.00 0.00
-5.4: 0.75 0.04 0.62 0.00 0.00 0.00 0.00
-5.2: 1.00 0.03 0.88 0.00 0.00 0.00 0.00
-5.0: 1.07 0.02 0.98 0.00 0.00 0.00 0.00
-4.8: 0.14 0.00 0.13 0.00 0.00 0.00 0.00
-4.6: 0.01 0.00 0.00 0.00 0.00 0.00 0.00
-4.4: 0.15 0.04 0.01 0.00 0.00 0.00 0.01
-4.2: 0.31 0.07 0.02 0.00 0.00 0.00 0.02
-4.0: 0.58 0.15 0.02 0.00 0.00 0.00 0.04
-3.8: 0.82 0.22 0.01 0.01 0.01 0.00 0.06
-3.6: 0.66 0.18 0.01 0.01 0.01 0.00 0.05
-3.4: 0.72 0.20 0.01 0.01 0.01 0.00 0.05
-3.2: 0.67 0.20 0.01 0.01 0.01 0.00 0.03
-3.0: 0.85 0.25 0.01 0.01 0.02 0.00 0.04
-2.8: 0.88 0.27 0.01 0.00 0.02 0.00 0.04
-2.6: 0.77 0.25 0.01 0.00 0.01 0.00 0.03
-2.4: 0.86 0.29 0.01 0.00 0.01 0.00 0.02
-2.2: 0.97 0.33 0.02 0.00 0.03 0.00 0.01
-2.0: 1.08 0.38 0.02 0.00 0.03 0.00 0.01
-1.8: 1.17 0.43 0.02 0.00 0.03 0.01 0.01
-1.6: 1.39 0.53 0.02 0.00 0.03 0.01 0.01
-1.4: 1.64 0.64 0.02 0.00 0.03 0.01 0.01
-1.2: 1.54 0.62 0.02 0.00 0.02 0.01 0.01
-1.0: 1.60 0.65 0.03 0.00 0.02 0.02 0.01
-0.8: 1.64 0.68 0.02 0.00 0.01 0.03 0.01
-0.6: 1.80 0.76 0.03 0.00 0.01 0.05 0.01
-0.4: 1.28 0.55 0.02 0.00 0.01 0.05 0.00
-0.2: 0.52 0.23 0.00 0.00 0.00 0.02 0.00
0.0: 0.09 0.04 0.00 0.00 0.00 0.00 0.00
3.4: 0.05 0.00 0.00 0.00 0.00 0.00 0.02
3.6: 0.07 0.01 0.00 0.00 0.00 0.00 0.03
3.8: 0.20 0.02 0.00 0.00 0.00 0.00 0.08
4.0: 0.34 0.04 0.00 0.00 0.01 0.00 0.14
4.2: 0.41 0.05 0.00 0.00 0.01 0.00 0.16
4.4: 0.65 0.08 0.00 0.00 0.03 0.00 0.25
4.6: 0.90 0.13 0.00 0.00 0.05 0.00 0.34
4.8: 0.83 0.11 0.00 0.00 0.07 0.00 0.30
5.0: 0.67 0.09 0.00 0.00 0.05 0.00 0.24
5.2: 0.25 0.03 0.00 0.00 0.04 0.00 0.07
5.4: 0.11 0.01 0.00 0.00 0.03 0.00 0.00
5.6: 0.19 0.02 0.00 0.00 0.07 0.00 0.01
5.8: 0.25 0.01 0.00 0.00 0.15 0.00 0.00
6.0: 0.41 0.03 0.00 0.00 0.20 0.00 0.01
6.2: 0.47 0.04 0.00 0.00 0.22 0.00 0.01
6.4: 0.54 0.04 0.00 0.00 0.32 0.00 0.01
6.6: 0.51 0.04 0.00 0.00 0.29 0.00 0.01
6.8: 0.45 0.04 0.00 0.00 0.21 0.00 0.00
7.0: 0.23 0.02 0.00 0.00 0.14 0.00 0.00
7.2: 0.23 0.02 0.00 0.00 0.11 0.00 0.00
7.4: 0.24 0.02 0.00 0.00 0.09 0.00 0.00
7.6: 0.18 0.01 0.00 0.00 0.05 0.00 0.00
7.8: 0.27 0.02 0.00 0.01 0.05 0.00 0.00
8.0: 0.23 0.01 0.00 0.01 0.02 0.00 0.00
8.2: 0.38 0.03 0.00 0.02 0.01 0.00 0.00
8.4: 0.47 0.03 0.00 0.02 0.01 0.00 0.00
8.6: 0.38 0.02 0.00 0.03 0.01 0.00 0.00
8.8: 0.50 0.03 0.00 0.04 0.01 0.00 0.00
9.0: 0.56 0.03 0.00 0.06 0.01 0.00 0.00
9.2: 0.41 0.02 0.00 0.01 0.01 0.00 0.00
9.4: 0.47 0.02 0.00 0.01 0.01 0.00 0.00
9.6: 0.76 0.04 0.00 0.01 0.01 0.00 0.01
9.8: 0.71 0.04 0.00 0.01 0.01 0.00 0.01
10.0: 0.59 0.03 0.00 0.00 0.01 0.00 0.00

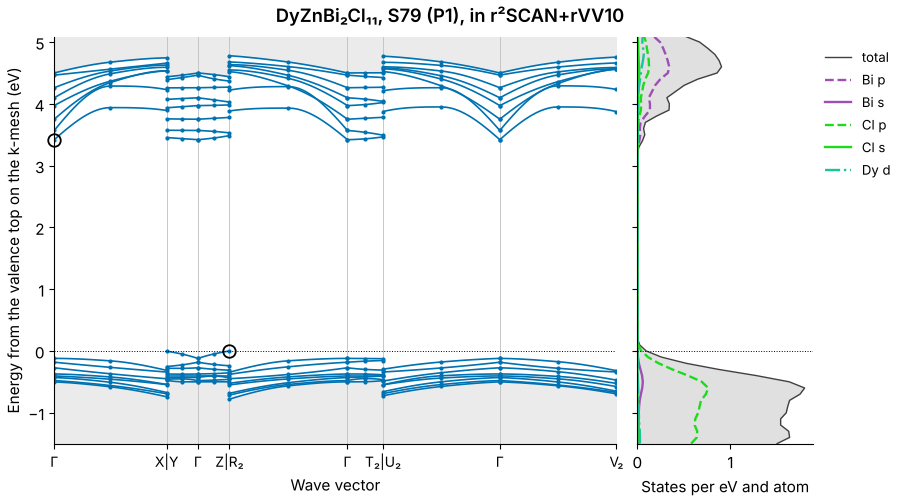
Bands and density of states of S79, in its cell of 30 atoms. The gap is 3.42 eV and indirect. The valence top lies at Z with most weight on Cl p, and the conduction bottom at Γ with most on Bi p. Dots are calculated levels and lines join them in order of energy; only 16 bands round the valence top were kept, and any others lie in the grey areas. Rings mark the band edges.

S81, an ordered state, has 30 atoms in the cell that was calculated.
Its relaxation, from the learned potential's structure, with the volume in Å³/atom, the pressure in GPa, the largest force in eV/Å and the energy in meV/atom above the last step's:
26.028 +0.63 0.415 +4.77
26.551 +0.25 0.407 +5.36
25.981 +0.24 0.150 +1.18
25.971 +0.17 0.074 +0.43
25.938 +0.15 0.032 +0.07
25.966 +0.15 0.022 -0.01
26.062 +0.04 0.018 0.00
Relaxed:
P1; a 3.851, b 14.659, c 14.826, α 69.1, β 90.0, γ 90.0
Dy 0.609 0.328 0.499
Dy 0.110 0.584 0.259
Zn 0.604 0.020 0.305
Zn 0.606 0.799 0.535
Bi 0.110 0.091 0.761
Bi 0.117 0.560 0.772
Bi 0.601 0.294 0.049
Bi 0.608 0.820 0.994
Cl 0.110 0.476 0.460
Cl 0.609 0.739 0.699
Cl 0.605 0.187 0.241
Cl 0.609 0.661 0.330
Cl 0.109 0.296 0.645
Cl 0.610 0.935 0.793
Cl 0.109 0.251 0.426
Cl 0.105 0.958 0.263
Cl 0.606 0.966 0.471
Cl 0.610 0.128 0.609
Cl 0.107 0.738 0.493
Cl 0.109 0.975 0.963
Cl 0.108 0.162 0.052
Cl 0.613 0.543 0.909
Cl 0.610 0.171 0.838
Cl 0.110 0.784 0.147
Cl 0.610 0.437 0.299
Cl 0.110 0.741 0.917
Cl 0.613 0.512 0.666
Cl 0.108 0.390 0.110
Cl 0.610 0.614 0.113
Cl 0.115 0.370 0.867
Dy has 8 Cl at 2.65–2.84 Å; Zn has 4 Cl at 2.28–2.31 Å; Bi has 7 or 8 Cl at 2.63–3.21 Å.
By those neighbours, the Dy polyhedra share edges and faces with one another and form chains; the Zn polyhedra share corners with one another and form chains; the Bi polyhedra share corners, edges and faces with one another and form chains. All the bonds between cations and anions together form sheets.

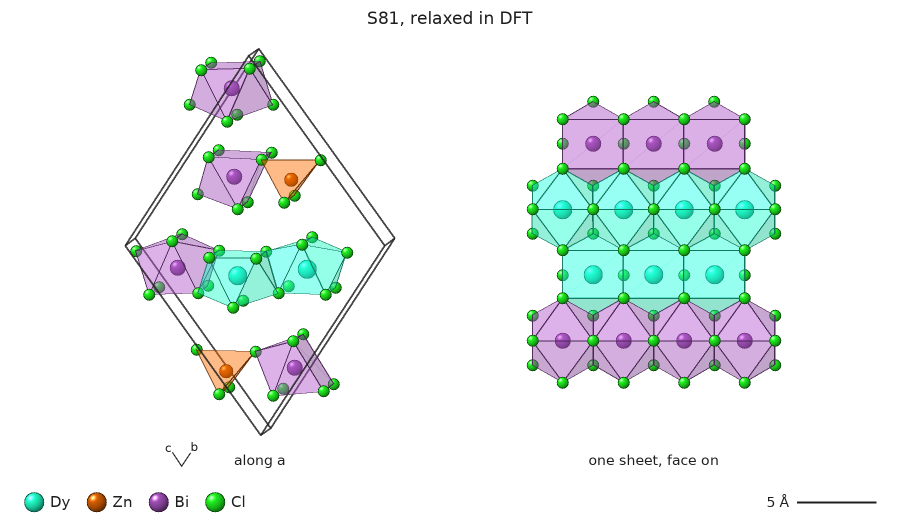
S81, relaxed in DFT, seen along a (left) and as one sheet, face on (right), with its conventional cell outlined. Polyhedra are drawn round Dy, Zn and Bi.

Volume 26.06 Å³/atom. Energy +1.8 meV/atom above DFT's lowest, where the learned potential had +1.8 above its own lowest of these.
On the final k-mesh, 6×2×2, the largest force is 0.017 eV/Å.
The gap is 3.41 eV, and the smallest direct one 3.45 eV.
The valence top lies at Z, and is 88% Cl p and 7% Bi s. Its inverse masses along x, y and z are 0.44, 0.53 and 1.09 per electron mass.
The conduction bottom lies at Γ, and is 72% Bi p, 12% Cl p and 10% Cl s. Its inverse masses along x, y and z are 2.38, 0.45 and 0.39 per electron mass.
The relaxation and the bands in r²SCAN+rVV10 took 1863 s on 60 CPU cores (Intel(R) Xeon(R) Processor).
The bands nearest the valence top, in eV from it:
Γ: -0.51 -0.48 -0.43 -0.40 -0.38 -0.27 -0.18 -0.12 3.41 3.56 3.74 3.96 4.09 4.25 4.46 4.50
X: -0.74 -0.69 -0.67 -0.55 -0.54 -0.45 -0.34 -0.32 3.89 4.23 4.53 4.53 4.58 4.62 4.66 4.74
Y: -0.48 -0.46 -0.44 -0.40 -0.37 -0.28 -0.25 -0.01 3.45 3.57 3.75 3.93 4.07 4.25 4.39 4.44
Z: -0.51 -0.46 -0.44 -0.40 -0.35 -0.31 -0.24 0.00 3.48 3.52 3.77 3.98 4.02 4.26 4.37 4.44
R_2: -0.78 -0.71 -0.69 -0.55 -0.52 -0.45 -0.38 -0.34 3.88 4.22 4.51 4.54 4.61 4.63 4.67 4.77
T_2: -0.48 -0.47 -0.41 -0.40 -0.39 -0.31 -0.15 -0.12 3.46 3.49 3.77 4.01 4.04 4.26 4.42 4.50
U_2: -0.73 -0.69 -0.66 -0.55 -0.55 -0.49 -0.34 -0.30 3.87 4.21 4.52 4.56 4.57 4.59 4.67 4.77
V_2: -0.70 -0.67 -0.65 -0.58 -0.52 -0.48 -0.34 -0.32 3.87 4.23 4.55 4.56 4.56 4.58 4.66 4.75
0.5 of the way from Γ to X: -0.58 -0.56 -0.51 -0.46 -0.42 -0.37 -0.27 -0.16 3.93 4.28 4.34 4.36 4.48 4.52 4.55 4.67
0.5 of the way from Y to Γ: -0.50 -0.45 -0.43 -0.40 -0.38 -0.28 -0.22 -0.05 3.43 3.57 3.75 3.95 4.08 4.25 4.42 4.46
0.5 of the way from Γ to Z: -0.51 -0.47 -0.41 -0.40 -0.37 -0.30 -0.22 -0.05 3.44 3.55 3.76 3.97 4.06 4.26 4.40 4.47
0.5 of the way from R_2 to Γ: -0.56 -0.54 -0.52 -0.45 -0.42 -0.38 -0.26 -0.16 3.93 4.27 4.28 4.41 4.46 4.54 4.60 4.67
0.5 of the way from Γ to T_2: -0.50 -0.45 -0.42 -0.40 -0.38 -0.30 -0.17 -0.12 3.43 3.53 3.76 3.98 4.07 4.26 4.44 4.50
0.5 of the way from U_2 to Γ: -0.57 -0.55 -0.50 -0.44 -0.40 -0.35 -0.28 -0.18 3.94 4.26 4.28 4.39 4.45 4.52 4.62 4.68
0.5 of the way from Γ to V_2: -0.56 -0.55 -0.51 -0.45 -0.41 -0.34 -0.28 -0.17 3.94 4.28 4.32 4.36 4.46 4.51 4.59 4.67
The density of states per eV and atom, smeared by 0.1 eV, against the energy in eV from the valence top. An orbital's share counts only what lies in the atoms' spheres. Energies with no states are left out. Columns: total, Cl p, Zn d, Dy s, Dy d, Bi s, Bi p.
-5.8: 0.01 0.00 0.01 0.00 0.00 0.00 0.00
-5.6: 0.36 0.02 0.29 0.00 0.00 0.00 0.00
-5.4: 0.75 0.04 0.62 0.00 0.00 0.00 0.00
-5.2: 1.00 0.03 0.87 0.00 0.00 0.00 0.00
-5.0: 1.07 0.02 0.98 0.00 0.00 0.00 0.00
-4.8: 0.15 0.00 0.14 0.00 0.00 0.00 0.00
-4.6: 0.01 0.00 0.00 0.00 0.00 0.00 0.00
-4.4: 0.14 0.03 0.01 0.00 0.00 0.00 0.01
-4.2: 0.31 0.07 0.02 0.00 0.00 0.00 0.02
-4.0: 0.57 0.15 0.02 0.00 0.00 0.00 0.04
-3.8: 0.82 0.22 0.01 0.01 0.01 0.00 0.06
-3.6: 0.67 0.18 0.01 0.01 0.01 0.00 0.05
-3.4: 0.72 0.20 0.01 0.01 0.01 0.00 0.05
-3.2: 0.67 0.19 0.01 0.02 0.01 0.00 0.03
-3.0: 0.85 0.25 0.01 0.01 0.02 0.00 0.04
-2.8: 0.88 0.28 0.01 0.00 0.02 0.00 0.04
-2.6: 0.77 0.25 0.01 0.00 0.01 0.00 0.03
-2.4: 0.86 0.29 0.01 0.00 0.01 0.00 0.02
-2.2: 0.97 0.33 0.02 0.00 0.03 0.00 0.01
-2.0: 1.08 0.38 0.02 0.00 0.03 0.00 0.01
-1.8: 1.16 0.43 0.02 0.00 0.03 0.01 0.01
-1.6: 1.39 0.53 0.02 0.00 0.03 0.01 0.01
-1.4: 1.63 0.64 0.02 0.00 0.03 0.01 0.01
-1.2: 1.54 0.62 0.02 0.00 0.02 0.01 0.01
-1.0: 1.61 0.66 0.03 0.00 0.02 0.02 0.01
-0.8: 1.64 0.69 0.02 0.00 0.01 0.03 0.01
-0.6: 1.80 0.76 0.03 0.00 0.01 0.05 0.01
-0.4: 1.28 0.54 0.02 0.00 0.01 0.05 0.00
-0.2: 0.52 0.23 0.00 0.00 0.00 0.02 0.00
0.0: 0.10 0.04 0.00 0.00 0.00 0.00 0.00
3.4: 0.06 0.00 0.00 0.00 0.00 0.00 0.02
3.6: 0.07 0.01 0.00 0.00 0.00 0.00 0.03
3.8: 0.21 0.02 0.00 0.00 0.00 0.00 0.09
4.0: 0.34 0.04 0.00 0.00 0.01 0.00 0.13
4.2: 0.42 0.05 0.00 0.00 0.01 0.00 0.16
4.4: 0.66 0.09 0.00 0.00 0.03 0.00 0.25
4.6: 0.90 0.13 0.00 0.00 0.05 0.00 0.34
4.8: 0.83 0.11 0.00 0.00 0.07 0.00 0.30
5.0: 0.66 0.09 0.00 0.00 0.05 0.00 0.24
5.2: 0.24 0.03 0.00 0.00 0.04 0.00 0.07
5.4: 0.11 0.01 0.00 0.00 0.03 0.00 0.00
5.6: 0.19 0.02 0.00 0.00 0.07 0.00 0.01
5.8: 0.25 0.02 0.00 0.00 0.15 0.00 0.00
6.0: 0.41 0.03 0.00 0.00 0.20 0.00 0.01
6.2: 0.47 0.04 0.00 0.00 0.22 0.00 0.01
6.4: 0.54 0.04 0.00 0.00 0.32 0.00 0.01
6.6: 0.51 0.04 0.00 0.00 0.29 0.00 0.01
6.8: 0.45 0.04 0.00 0.00 0.21 0.00 0.00
7.0: 0.23 0.02 0.00 0.00 0.13 0.00 0.00
7.2: 0.22 0.02 0.00 0.00 0.11 0.00 0.00
7.4: 0.24 0.02 0.00 0.00 0.09 0.00 0.00
7.6: 0.17 0.01 0.00 0.00 0.05 0.00 0.00
7.8: 0.28 0.02 0.00 0.01 0.05 0.00 0.00
8.0: 0.22 0.01 0.00 0.01 0.02 0.00 0.00
8.2: 0.38 0.03 0.00 0.02 0.01 0.00 0.00
8.4: 0.47 0.03 0.00 0.02 0.01 0.00 0.00
8.6: 0.38 0.02 0.00 0.03 0.01 0.00 0.00
8.8: 0.51 0.03 0.00 0.04 0.01 0.00 0.00
9.0: 0.56 0.03 0.00 0.06 0.01 0.00 0.00
9.2: 0.40 0.02 0.00 0.01 0.01 0.00 0.00
9.4: 0.48 0.02 0.00 0.01 0.01 0.00 0.00
9.6: 0.77 0.04 0.00 0.01 0.01 0.00 0.01
9.8: 0.70 0.04 0.00 0.01 0.01 0.00 0.01
10.0: 0.60 0.03 0.00 0.00 0.01 0.00 0.00

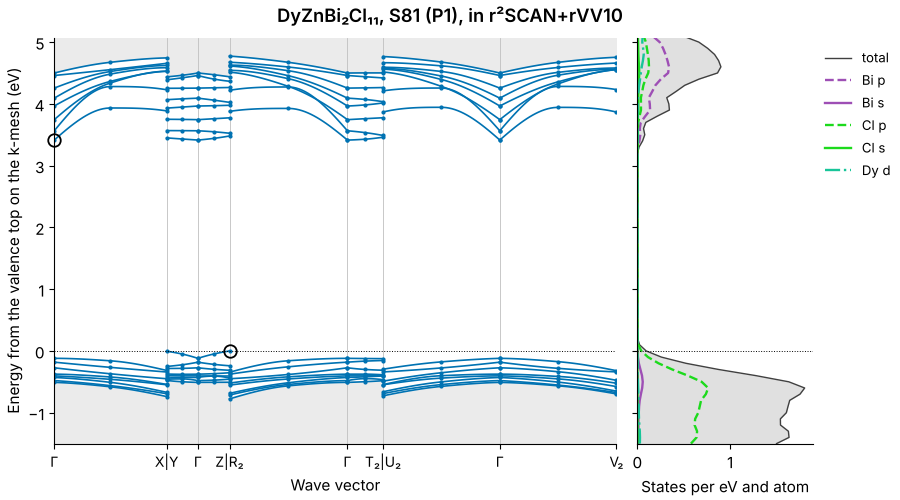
Bands and density of states of S81, in its cell of 30 atoms. The gap is 3.41 eV and indirect. The valence top lies at Z with most weight on Cl p, and the conduction bottom at Γ with most on Bi p. Dots are calculated levels and lines join them in order of energy; only 16 bands round the valence top were kept, and any others lie in the grey areas. Rings mark the band edges.

S82, an ordered state, has 60 atoms in the cell that was calculated.
Relaxed:
P1; a 3.816, b 20.684, c 21.036, α 108.7, β 90.3, γ 90.2
Dy 0.898 0.588 0.253
Dy 0.396 0.461 0.375
Dy 0.897 0.347 0.508
Dy 0.905 0.090 0.749
Zn 0.374 0.201 0.066
Zn 0.386 0.355 0.089
Zn 0.884 0.023 0.369
Zn 0.875 0.075 0.246
Bi 0.949 0.457 0.870
Bi 0.417 0.591 0.747
Bi 0.909 0.838 0.001
Bi 0.404 0.698 0.113
Bi 0.388 0.209 0.619
Bi 0.882 0.713 0.611
Bi 0.342 0.840 0.480
Bi 0.414 0.952 0.861
Cl 0.903 0.711 0.218
Cl 0.899 0.582 0.645
Cl 0.407 0.561 0.879
Cl 0.400 0.423 0.582
Cl 0.908 0.805 0.125
Cl 0.407 0.826 0.895
Cl 0.901 0.616 0.036
Cl 0.403 0.370 0.795
Cl 0.906 0.672 0.826
Cl 0.405 0.731 0.988
Cl 0.903 0.486 0.741
Cl 0.898 0.471 0.474
Cl 0.883 0.131 0.360
Cl 0.384 0.293 0.162
Cl 0.401 0.666 0.326
Cl 0.899 0.560 0.379
Cl 0.398 0.574 0.153
Cl 0.893 0.384 0.302
Cl 0.373 0.263 0.993
Cl 0.407 0.446 0.963
Cl 0.395 0.489 0.250
Cl 0.887 0.419 0.098
Cl 0.902 0.216 0.722
Cl 0.872 0.138 0.059
Cl 0.385 0.001 0.419
Cl 0.411 0.918 0.079
Cl 0.899 0.315 0.630
Cl 0.394 0.336 0.409
Cl 0.893 0.130 0.540
Cl 0.892 0.842 0.384
Cl 0.374 0.098 0.197
Cl 0.394 0.246 0.497
Cl 0.875 0.967 0.255
Cl 0.911 0.964 0.967
Cl 0.890 0.738 0.479
Cl 0.402 0.722 0.714
Cl 0.408 0.165 0.824
Cl 0.910 0.058 0.873
Cl 0.399 0.080 0.650
Cl 0.906 0.873 0.782
Cl 0.395 0.631 0.534
Cl 0.895 0.930 0.552
Cl 0.405 0.988 0.738
Cl 0.397 0.817 0.616
Dy has 8 Cl at 2.64–2.90 Å; Zn has 4 Cl at 2.29–2.31 Å; Bi has 7 or 8 Cl at 2.63–3.05 Å.
By those neighbours, the Dy polyhedra share edges and faces with one another and form chains; the Zn polyhedra share corners and edges with one another and form chains; the Bi polyhedra share edges and faces with one another and form chains. All the bonds between cations and anions together form chains and sheets.
Volume 26.21 Å³/atom. Energy +3.5 meV/atom above DFT's lowest, where the learned potential had +2.0 above its own lowest of these.
On the final k-mesh, 6×2×2, the largest force is 0.032 eV/Å.
The gap is 3.39 eV, and direct.
The valence top lies at k = (0.000, 0.000, 0.500) in the calculated cell's axes, and is 85% Cl p and 9% Bi s. Its inverse masses along x, y and z are 0.41, 0.10 and 0.26 per electron mass.
The conduction bottom lies at k = (0.000, 0.000, 0.500) in the calculated cell's axes, and is 74% Bi p, 12% Cl p and 11% Cl s. Its inverse masses along x, y and z are 2.29, 0.07 and 0.05 per electron mass.
The relaxation and the bands in r²SCAN+rVV10 took 19275 s on 16 CPU cores (Intel(R) Xeon(R) Processor).

S83, an ordered state, has 60 atoms in the cell that was calculated.
Its relaxation, from the learned potential's structure, with the volume in Å³/atom, the pressure in GPa, the largest force in eV/Å and the energy in meV/atom above the last step's:
26.040 +0.63 0.422 +4.76
26.552 +0.24 0.419 +5.31
26.042 +0.20 0.153 +1.19
26.006 +0.15 0.085 +0.43
25.939 +0.17 0.049 +0.08
25.988 +0.06 0.017 0.00
Relaxed:
P1; a 3.846, b 20.619, c 20.697, α 108.2, β 90.0, γ 90.1
Dy 0.823 0.596 0.251
Dy 0.321 0.463 0.365
Dy 0.820 0.095 0.751
Dy 0.321 0.959 0.862
Zn 0.801 0.199 0.139
Zn 0.805 0.315 0.030
Zn 0.343 0.939 0.384
Zn 0.333 0.834 0.505
Bi 0.803 0.436 0.888
Bi 0.325 0.582 0.758
Bi 0.824 0.844 0.998
Bi 0.320 0.704 0.109
Bi 0.358 0.076 0.257
Bi 0.827 0.345 0.499
Bi 0.316 0.204 0.611
Bi 0.820 0.712 0.620
Cl 0.822 0.717 0.216
Cl 0.822 0.592 0.641
Cl 0.322 0.551 0.873
Cl 0.322 0.425 0.577
Cl 0.823 0.811 0.122
Cl 0.321 0.835 0.892
Cl 0.821 0.624 0.032
Cl 0.315 0.366 0.801
Cl 0.824 0.669 0.828
Cl 0.321 0.737 0.985
Cl 0.822 0.482 0.731
Cl 0.822 0.472 0.465
Cl 0.813 0.319 0.921
Cl 0.302 0.246 0.196
Cl 0.323 0.672 0.325
Cl 0.822 0.564 0.375
Cl 0.322 0.582 0.149
Cl 0.820 0.388 0.289
Cl 0.802 0.204 0.030
Cl 0.316 0.468 0.985
Cl 0.322 0.496 0.243
Cl 0.306 0.362 0.087
Cl 0.820 0.217 0.717
Cl 0.798 0.090 0.143
Cl 0.335 0.048 0.378
Cl 0.322 0.924 0.075
Cl 0.822 0.312 0.624
Cl 0.321 0.336 0.393
Cl 0.820 0.124 0.533
Cl 0.842 0.882 0.339
Cl 0.830 0.167 0.323
Cl 0.320 0.237 0.485
Cl 0.830 0.978 0.229
Cl 0.822 0.970 0.963
Cl 0.832 0.777 0.457
Cl 0.324 0.732 0.718
Cl 0.321 0.170 0.826
Cl 0.821 0.060 0.873
Cl 0.319 0.082 0.649
Cl 0.821 0.885 0.786
Cl 0.324 0.650 0.527
Cl 0.339 0.942 0.496
Cl 0.320 0.994 0.741
Cl 0.331 0.829 0.613
Dy has 8 Cl at 2.64–2.84 Å; Zn has 4 Cl at 2.27–2.30 Å; Bi has 6 to 8 Cl at 2.65–3.17 Å (uncounted ones from 3.27).
By those neighbours, the Dy polyhedra share edges and faces with one another and form chains; the Zn polyhedra share corners with one another and form chains; the Bi polyhedra share corners, edges and faces with one another and form chains. All the bonds between cations and anions together form sheets.

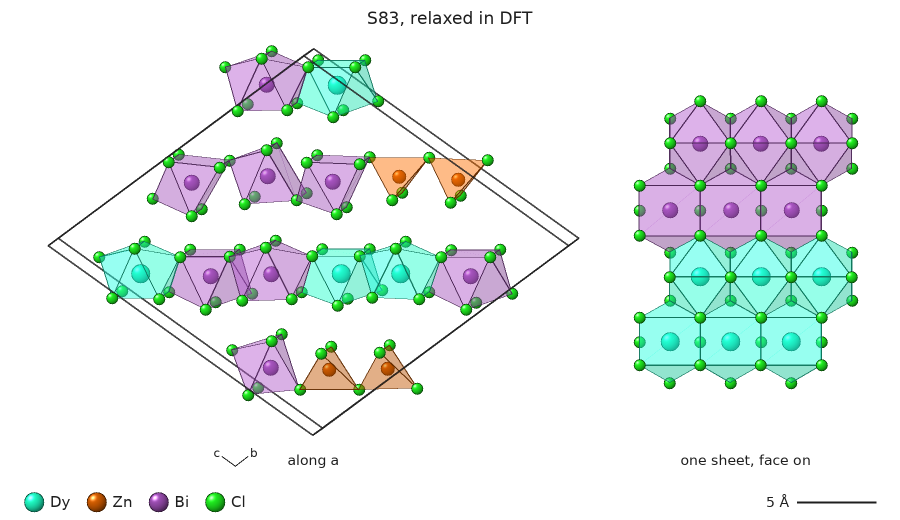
S83, relaxed in DFT, seen along a (left) and as one sheet, face on (right), with its conventional cell outlined. Polyhedra are drawn round Dy, Zn and Bi.

Volume 25.99 Å³/atom. Energy +1.6 meV/atom above DFT's lowest, where the learned potential had +2.1 above its own lowest of these.
On the final k-mesh, 6×2×2, the largest force is 0.020 eV/Å.
The gap is 3.41 eV, and the smallest direct one 3.42 eV.
The valence top lies at k = (0.000, 0.500, 0.500) in the calculated cell's axes, and is 88% Cl p and 7% Bi s. Its inverse masses along x, y and z are 0.43, 1.02 and 0.55 per electron mass.
The conduction bottom lies at k = (0.000, 0.000, 0.000) in the calculated cell's axes, and is 73% Bi p, 12% Cl p and 10% Cl s. Its inverse masses along x, y and z are 2.37, 0.34 and 0.27 per electron mass.
The relaxation and the bands in r²SCAN+rVV10 took 17103 s on 16 CPU cores (AMD EPYC).
The density of states per eV and atom, smeared by 0.1 eV, against the energy in eV from the valence top. An orbital's share counts only what lies in the atoms' spheres. Energies with no states are left out. Columns: total, Cl p, Zn d, Dy d, Bi s, Bi p.
-5.8: 0.01 0.00 0.01 0.00 0.00 0.00
-5.6: 0.35 0.02 0.28 0.00 0.00 0.00
-5.4: 0.75 0.04 0.62 0.00 0.00 0.00
-5.2: 0.98 0.03 0.86 0.00 0.00 0.00
-5.0: 1.09 0.02 1.00 0.00 0.00 0.00
-4.8: 0.16 0.00 0.15 0.00 0.00 0.00
-4.6: 0.01 0.00 0.00 0.00 0.00 0.00
-4.4: 0.12 0.03 0.01 0.00 0.00 0.01
-4.2: 0.30 0.07 0.02 0.00 0.00 0.02
-4.0: 0.55 0.14 0.02 0.01 0.00 0.04
-3.8: 0.83 0.22 0.01 0.01 0.00 0.06
-3.6: 0.67 0.18 0.01 0.01 0.00 0.05
-3.4: 0.71 0.20 0.01 0.01 0.00 0.05
-3.2: 0.67 0.19 0.01 0.01 0.00 0.03
-3.0: 0.78 0.23 0.01 0.02 0.00 0.04
-2.8: 0.94 0.29 0.01 0.02 0.00 0.04
-2.6: 0.77 0.25 0.01 0.01 0.00 0.03
-2.4: 0.88 0.29 0.01 0.02 0.00 0.03
-2.2: 0.97 0.33 0.02 0.03 0.00 0.02
-2.0: 1.08 0.38 0.02 0.03 0.00 0.01
-1.8: 1.17 0.43 0.02 0.03 0.01 0.01
-1.6: 1.34 0.51 0.02 0.03 0.01 0.01
-1.4: 1.52 0.59 0.02 0.03 0.01 0.01
-1.2: 1.59 0.64 0.02 0.02 0.01 0.01
-1.0: 1.62 0.66 0.03 0.02 0.01 0.01
-0.8: 1.64 0.69 0.02 0.01 0.02 0.01
-0.6: 1.75 0.74 0.03 0.01 0.05 0.00
-0.4: 1.39 0.59 0.02 0.01 0.06 0.00
-0.2: 0.59 0.26 0.01 0.00 0.02 0.00
0.0: 0.10 0.04 0.00 0.00 0.00 0.00
3.4: 0.04 0.00 0.00 0.00 0.00 0.01
3.6: 0.06 0.00 0.00 0.00 0.00 0.02
3.8: 0.16 0.02 0.00 0.00 0.00 0.07
4.0: 0.36 0.04 0.00 0.00 0.00 0.14
4.2: 0.40 0.05 0.00 0.01 0.00 0.15
4.4: 0.62 0.08 0.00 0.03 0.00 0.24
4.6: 0.80 0.11 0.00 0.05 0.00 0.30
4.8: 0.87 0.12 0.00 0.07 0.00 0.32
5.0: 0.76 0.11 0.00 0.05 0.00 0.28
5.2: 0.31 0.04 0.00 0.04 0.00 0.10
5.4: 0.16 0.01 0.00 0.05 0.00 0.01
5.6: 0.16 0.02 0.00 0.05 0.00 0.00
5.8: 0.29 0.02 0.00 0.17 0.00 0.00
6.0: 0.36 0.03 0.00 0.17 0.00 0.01
6.2: 0.47 0.04 0.00 0.22 0.00 0.01
6.4: 0.52 0.04 0.00 0.30 0.00 0.01
6.6: 0.52 0.04 0.00 0.29 0.00 0.01
6.8: 0.45 0.04 0.00 0.22 0.00 0.00
7.0: 0.24 0.02 0.00 0.13 0.00 0.00
7.2: 0.21 0.01 0.00 0.10 0.00 0.00
7.4: 0.23 0.02 0.00 0.10 0.00 0.00
7.6: 0.21 0.01 0.00 0.06 0.00 0.00
7.8: 0.29 0.02 0.00 0.05 0.00 0.00
8.0: 0.28 0.02 0.00 0.03 0.00 0.00
8.2: 0.24 0.02 0.00 0.01 0.00 0.00
8.4: 0.42 0.03 0.01 0.01 0.00 0.00

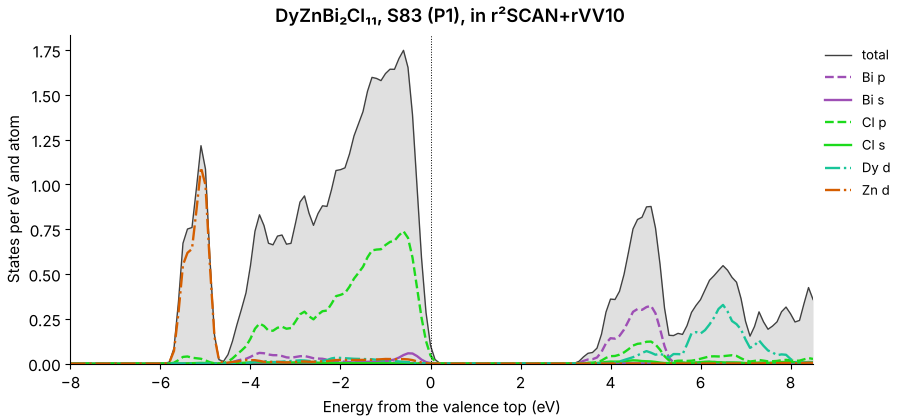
Density of states of S83, smeared by 0.1 eV. The gap on the k-mesh is 3.41 eV. The valence top has most weight on Cl p, and the conduction bottom on Bi p. No bands along a path were calculated for this cell of 60 atoms.

S872, an ordered state, has 60 atoms in the cell that was calculated.
Relaxed:
P1; a 7.798, b 8.734, c 24.241, α 97.3, β 90.1, γ 90.0
Dy 0.315 0.859 0.644
Dy 0.055 0.847 0.145
Dy 0.815 0.859 0.644
Dy 0.555 0.848 0.145
Zn 0.314 0.348 0.693
Zn 0.057 0.335 0.193
Zn 0.814 0.348 0.692
Zn 0.557 0.335 0.193
Bi 0.031 0.232 0.923
Bi 0.327 0.769 0.912
Bi 0.816 0.214 0.423
Bi 0.061 0.708 0.411
Bi 0.531 0.267 0.924
Bi 0.827 0.723 0.913
Bi 0.316 0.214 0.422
Bi 0.561 0.708 0.411
Cl 0.054 0.958 0.969
Cl 0.814 0.147 0.622
Cl 0.066 0.913 0.717
Cl 0.063 0.269 0.500
Cl 0.057 0.582 0.970
Cl 0.307 0.038 0.863
Cl 0.057 0.717 0.834
Cl 0.065 0.812 0.571
Cl 0.064 0.344 0.742
Cl 0.305 0.409 0.865
Cl 0.315 0.558 0.646
Cl 0.813 0.950 0.466
Cl 0.555 0.137 0.123
Cl 0.805 0.904 0.218
Cl 0.803 0.278 0.002
Cl 0.813 0.577 0.472
Cl 0.063 0.044 0.359
Cl 0.812 0.711 0.333
Cl 0.804 0.800 0.072
Cl 0.808 0.330 0.243
Cl 0.062 0.415 0.365
Cl 0.055 0.548 0.148
Cl 0.557 0.953 0.969
Cl 0.315 0.148 0.623
Cl 0.566 0.913 0.717
Cl 0.564 0.270 0.500
Cl 0.554 0.576 0.970
Cl 0.808 0.051 0.862
Cl 0.558 0.716 0.834
Cl 0.565 0.812 0.571
Cl 0.565 0.344 0.742
Cl 0.807 0.421 0.865
Cl 0.815 0.558 0.645
Cl 0.314 0.950 0.467
Cl 0.055 0.137 0.123
Cl 0.305 0.904 0.218
Cl 0.303 0.277 0.003
Cl 0.313 0.577 0.472
Cl 0.562 0.044 0.358
Cl 0.312 0.711 0.333
Cl 0.305 0.800 0.072
Cl 0.308 0.330 0.243
Cl 0.561 0.415 0.365
Cl 0.556 0.548 0.148
Dy has 6 Cl at 2.63–2.64 Å; Zn has 4 Cl at 2.27–2.30 Å; Bi has 7 or 8 Cl at 2.60–3.13 Å (uncounted ones from 3.21).
By those neighbours, the Dy polyhedra share edges with one another and form chains; the Zn polyhedra share corners with one another and form chains; the Bi polyhedra share corners, edges and faces with one another and form sheets. All the bonds between cations and anions together form sheets.
Volume 27.30 Å³/atom. Energy +13.2 meV/atom above DFT's lowest, where the learned potential had +8.8 above its own lowest of these.
On the final k-mesh, 3×3×1, the largest force is 0.032 eV/Å.
The gap is 3.46 eV, and the smallest direct one 3.55 eV.
The valence top lies at k = (0.333, 0.000, 0.000) in the calculated cell's axes, and is 89% Cl p and 8% Bi s. Its inverse masses along x, y and z are 0.60, 0.48 and 0.01 per electron mass.
The conduction bottom lies at k = (0.000, 0.000, 0.000) in the calculated cell's axes, and is 76% Bi p, 11% Cl s and 10% Cl p. Its inverse masses along x, y and z are 2.87, 2.07 and 0.14 per electron mass.
The relaxation and the bands in r²SCAN+rVV10 took 8941 s on 60 CPU cores (Intel(R) Xeon(R) Processor).

S873, an ordered state of polymorph S774, has 15 atoms in the cell that was calculated.
Relaxed:
P1; a 3.897, b 8.764, c 12.241, α 83.3, β 80.8, γ 90.0
Dy 0.009 0.864 0.699
Zn 0.053 0.351 0.602
Bi 0.795 0.221 0.144
Bi 0.279 0.715 0.166
Cl 0.832 0.957 0.057
Cl 0.986 0.154 0.742
Cl 0.582 0.918 0.553
Cl 0.366 0.275 0.988
Cl 0.837 0.585 0.043
Cl 0.223 0.055 0.273
Cl 0.698 0.722 0.322
Cl 0.435 0.819 0.846
Cl 0.604 0.346 0.502
Cl 0.230 0.425 0.257
Cl 0.011 0.565 0.694
Dy has 6 Cl at 2.63–2.65 Å; Zn has 4 Cl at 2.27–2.30 Å; Bi has 7 Cl at 2.65–3.10 Å.
By those neighbours, the Dy polyhedra share edges with one another and form chains; the Zn polyhedra share corners with one another and form chains; the Bi polyhedra share corners and faces with one another and form sheets. All the bonds between cations and anions together form sheets.
Volume 27.32 Å³/atom. Energy +12.2 meV/atom above DFT's lowest, where the learned potential had +8.8 above its own lowest of these.
On the final k-mesh, 6×3×2, the largest force is 0.021 eV/Å.
The gap is 3.45 eV, and the smallest direct one 3.56 eV.
The valence top lies at 0.5 of the way from Y to Γ, and is 89% Cl p and 8% Bi s. Its inverse masses along x, y and z are 0.78, 0.79 and -0.04 per electron mass.
The conduction bottom lies at Z, and is 76% Bi p, 11% Cl s and 9% Cl p. Its inverse masses along x, y and z are 2.90, 2.09 and 0.29 per electron mass.
The relaxation and the bands in r²SCAN+rVV10 took 1911 s on 16 CPU cores (Intel(R) Xeon(R) Processor).

S93, an ordered state of polymorph S94, has 60 atoms in the cell that was calculated.
Relaxed:
P1; a 3.846, b 20.470, c 20.861, α 71.9, β 89.9, γ 89.9
Dy 0.165 0.155 0.992
Dy 0.665 0.796 0.609
Dy 0.165 0.905 0.747
Dy 0.665 0.040 0.860
Zn 0.156 0.805 0.136
Zn 0.163 0.687 0.028
Zn 0.691 0.061 0.386
Zn 0.677 0.166 0.506
Bi 0.175 0.566 0.886
Bi 0.662 0.420 0.757
Bi 0.666 0.295 0.104
Bi 0.162 0.398 0.250
Bi 0.671 0.539 0.362
Bi 0.714 0.928 0.255
Bi 0.158 0.657 0.497
Bi 0.171 0.289 0.620
Cl 0.164 0.277 0.210
Cl 0.168 0.410 0.641
Cl 0.661 0.451 0.871
Cl 0.664 0.578 0.576
Cl 0.164 0.188 0.113
Cl 0.665 0.164 0.893
Cl 0.165 0.374 0.025
Cl 0.666 0.637 0.800
Cl 0.163 0.332 0.825
Cl 0.665 0.258 0.980
Cl 0.163 0.521 0.730
Cl 0.164 0.528 0.467
Cl 0.167 0.683 0.920
Cl 0.656 0.756 0.191
Cl 0.665 0.318 0.325
Cl 0.164 0.430 0.375
Cl 0.665 0.417 0.142
Cl 0.165 0.617 0.284
Cl 0.161 0.800 0.028
Cl 0.666 0.533 0.983
Cl 0.665 0.506 0.239
Cl 0.663 0.640 0.084
Cl 0.165 0.784 0.710
Cl 0.148 0.914 0.141
Cl 0.691 0.952 0.376
Cl 0.665 0.079 0.066
Cl 0.164 0.694 0.620
Cl 0.665 0.668 0.392
Cl 0.166 0.873 0.536
Cl 0.191 0.119 0.341
Cl 0.186 0.835 0.319
Cl 0.665 0.764 0.487
Cl 0.187 0.026 0.228
Cl 0.165 0.030 0.959
Cl 0.176 0.223 0.460
Cl 0.668 0.269 0.718
Cl 0.665 0.829 0.821
Cl 0.165 0.938 0.869
Cl 0.665 0.917 0.647
Cl 0.165 0.116 0.785
Cl 0.669 0.351 0.528
Cl 0.685 0.058 0.497
Cl 0.665 0.006 0.738
Cl 0.669 0.171 0.613
Dy has 8 Cl at 2.65–2.85 Å; Zn has 4 Cl at 2.27–2.31 Å; Bi has 6 to 8 Cl at 2.64–3.16 Å.
By those neighbours, the Dy polyhedra share edges and faces with one another and form chains; the Zn polyhedra share corners with one another and form chains; the Bi polyhedra share corners, edges and faces with one another and form chains. All the bonds between cations and anions together form sheets.
Volume 26.02 Å³/atom. Energy +1.9 meV/atom above DFT's lowest, where the learned potential had +2.3 above its own lowest of these.
On the final k-mesh, 6×2×2, the largest force is 0.030 eV/Å.
The gap is 3.37 eV, and direct to within 0.005 eV.
The valence top lies at k = (0.000, 0.000, 0.000) in the calculated cell's axes, and is 90% Cl p, 4% Dy p and 4% Bi s. Its inverse masses along x, y and z are 0.28, 0.45 and 0.36 per electron mass.
The conduction bottom lies at k = (0.000, 0.500, 0.000) in the calculated cell's axes, and is 74% Bi p, 11% Cl p and 11% Cl s. Its inverse masses along x, y and z are 2.45, 0.02 and 0.05 per electron mass.
The relaxation and the bands in r²SCAN+rVV10 took 12849 s on 16 CPU cores (Intel(R) Xeon(R) Processor).

S94, an ordered state, has 60 atoms in the cell that was calculated.
Relaxed:
P1; a 3.847, b 20.593, c 20.755, α 72.0, β 90.0, γ 89.9
Dy 0.165 0.160 0.994
Dy 0.663 0.296 0.107
Dy 0.662 0.538 0.364
Dy 0.163 0.655 0.496
Zn 0.149 0.803 0.139
Zn 0.160 0.686 0.030
Zn 0.682 0.063 0.384
Zn 0.674 0.168 0.505
Bi 0.177 0.563 0.888
Bi 0.661 0.421 0.757
Bi 0.164 0.403 0.250
Bi 0.707 0.929 0.253
Bi 0.662 0.795 0.607
Bi 0.165 0.292 0.617
Bi 0.168 0.902 0.751
Bi 0.665 0.044 0.859
Cl 0.164 0.282 0.209
Cl 0.165 0.412 0.639
Cl 0.660 0.450 0.872
Cl 0.664 0.580 0.570
Cl 0.164 0.195 0.116
Cl 0.665 0.170 0.894
Cl 0.163 0.371 0.033
Cl 0.666 0.634 0.802
Cl 0.162 0.333 0.825
Cl 0.664 0.261 0.985
Cl 0.160 0.520 0.730
Cl 0.163 0.530 0.464
Cl 0.166 0.681 0.922
Cl 0.650 0.756 0.195
Cl 0.665 0.322 0.325
Cl 0.163 0.436 0.375
Cl 0.662 0.417 0.143
Cl 0.161 0.613 0.290
Cl 0.157 0.797 0.031
Cl 0.668 0.532 0.985
Cl 0.662 0.508 0.241
Cl 0.661 0.639 0.086
Cl 0.166 0.779 0.715
Cl 0.147 0.913 0.142
Cl 0.679 0.955 0.375
Cl 0.666 0.085 0.070
Cl 0.164 0.688 0.618
Cl 0.661 0.663 0.396
Cl 0.164 0.873 0.529
Cl 0.182 0.121 0.339
Cl 0.176 0.837 0.320
Cl 0.663 0.758 0.483
Cl 0.176 0.027 0.227
Cl 0.166 0.035 0.965
Cl 0.173 0.225 0.458
Cl 0.666 0.272 0.716
Cl 0.666 0.824 0.829
Cl 0.167 0.936 0.875
Cl 0.664 0.917 0.643
Cl 0.165 0.123 0.782
Cl 0.666 0.353 0.526
Cl 0.681 0.060 0.495
Cl 0.665 0.010 0.737
Cl 0.672 0.174 0.612
Dy has 8 Cl at 2.65–2.86 Å; Zn has 4 Cl at 2.27–2.31 Å; Bi has 6 to 8 Cl at 2.63–3.16 Å (uncounted ones from 3.17).
By those neighbours, the Dy polyhedra share edges and faces with one another and form chains; the Zn polyhedra share corners with one another and form chains; the Bi polyhedra share corners, edges and faces with one another and form chains. All the bonds between cations and anions together form sheets.
Volume 26.05 Å³/atom. Energy +2.0 meV/atom above DFT's lowest, where the learned potential had +2.4 above its own lowest of these.
On the final k-mesh, 6×2×2, the largest force is 0.026 eV/Å.
The gap is 3.44 eV, and direct to within 0.005 eV.
The valence top lies at k = (0.000, 0.000, 0.500) in the calculated cell's axes, and is 85% Cl p and 10% Bi s. Its inverse masses along x, y and z are 0.44, 0.14 and 0.13 per electron mass.
The conduction bottom lies at k = (0.000, 0.000, 0.000) in the calculated cell's axes, and is 74% Bi p, 11% Cl p and 11% Cl s. Its inverse masses along x, y and z are 2.42, 0.38 and 0.08 per electron mass.
The relaxation and the bands in r²SCAN+rVV10 took 13412 s on 16 CPU cores (AMD EPYC).
